# The electronic structure of Na2Cu4TeCl8, state by state

The nominal charges in Na2Cu4TeCl8 are Na +1, Cu +2, Te -2 and Cl -1. A search with a learned interatomic potential found its low states, of which a few were chosen to stand for the rest. The states were relaxed in DFT (VASP 6.6.1, r²SCAN+rVV10, PAW, a cutoff of 600 eV, no spin-orbit coupling and no U), keeping their symmetry. They were picked by the potential's energies, as the lowest states of the close polymorphs and of some unlike ones, with samples of the orderings, so some low states are left out. The relaxations used a coarser k-mesh than the final energies and bands. Spins started parallel, so other magnetic orders weren't tried here. A structure is given by its space group, its conventional cell in Å and degrees, and one atom of each site, with its Wyckoff position and fractional coordinates. Wave vectors and meshes refer to the primitive cell that was calculated, which isn't always the one printed. An atom's neighbours are those within 1.2 times the distance of its nearest, with each distance scaled by the two atoms' covalent radii, and any within the sum of those radii.

F1-3, an ordering of polymorph F1, has 30 atoms in the cell that was calculated.
Relaxed:
P1; a 8.618, b 9.009, c 9.272, α 78.1, β 84.5, γ 73.4
Na 0.005 0.747 0.502
Na 0.484 0.256 0.020
Na 0.863 0.347 0.212
Na 0.099 0.615 0.975
Cu 0.490 0.722 0.697
Cu 0.504 0.634 0.120
Cu 0.715 0.149 0.573
Cu 0.959 0.981 0.012
Cu 0.724 0.761 0.817
Cu 0.008 0.123 0.624
Cu 0.486 0.417 0.503
Cu 0.239 0.207 0.367
Te 0.842 0.372 0.681
Te 0.359 0.874 0.205
Cl 0.516 0.250 0.715
Cl 0.823 0.229 0.974
Cl 0.665 0.860 0.593
Cl 0.774 0.641 0.039
Cl 0.986 0.892 0.789
Cl 0.906 0.074 0.406
Cl 0.308 0.021 0.954
Cl 0.069 0.474 0.734
Cl 0.071 0.787 0.190
Cl 0.354 0.675 0.510
Cl 0.178 0.332 0.151
Cl 0.277 0.074 0.581
Cl 0.538 0.389 0.270
Cl 0.415 0.585 0.906
Cl 0.861 0.524 0.423
Cl 0.597 0.974 0.212
Na has 6 or 7 Cl at 2.67–3.17 Å; Cu has 2 to 4 Te/Cl at 2.10–2.92 Å (uncounted ones from 2.73); Te–Cl contacts of 2.44–2.77 Å.
By those neighbours, the Na polyhedra share corners and edges with one another and form a three-dimensional network; the Cu polyhedra share corners and edges with one another and form chains. All the bonds between cations and anions together form a three-dimensional network.
Volume 22.48 Å³/atom. Energy +49.2 meV/atom above DFT's lowest, where the learned potential had +7.6 above its own lowest of these.
On the final k-mesh, 3×3×3, the largest force is 0.025 eV/Å.
The gap is 0.68 eV, and the smallest direct one 0.72 eV.
The valence top lies at Γ, and is, by the weights at the k-mesh's own edge, 86% Cu d and 12% Cl p. Its inverse masses along x, y and z are 0.19, 0.09 and 0.07 per electron mass.
The conduction bottom lies at V, and is, by the weights at the k-mesh's own edge, 41% Te p, 30% Cu d, 23% Cl p and 3% Cl s. Its inverse masses along x, y and z are 0.45, 0.17 and 0.37 per electron mass.
The relaxation and the bands in r²SCAN+rVV10 took 6120 s on 60 CPU cores (Intel(R) Xeon(R) Processor).
In our DFT code, on that code's own k-mesh, r²SCAN without rVV10 gives a gap of 0.69 eV and the hybrid with 21.5% exact exchange 2.24 eV. That share is 1/ε∞, with ε∞ = 4.66 from r²SCAN's linear response for S4, since this one's own ε∞ wasn't calculated. Adding the shift gives 2.23 eV.

F1-5, an ordering of polymorph F1, has 30 atoms in the cell that was calculated.
Relaxed:
P1; a 8.462, b 9.025, c 9.221, α 78.3, β 82.7, γ 74.9
Na 0.987 0.758 0.509
Na 0.336 0.863 0.722
Na 0.824 0.907 0.005
Na 0.484 0.262 0.004
Cu 0.508 0.646 0.118
Cu 0.699 0.075 0.596
Cu 0.711 0.615 0.809
Cu 0.936 0.248 0.180
Cu 0.992 0.136 0.612
Cu 0.203 0.578 0.095
Cu 0.447 0.458 0.502
Cu 0.327 0.304 0.350
Te 0.864 0.386 0.694
Te 0.350 0.881 0.203
Cl 0.558 0.281 0.689
Cl 0.829 0.213 0.988
Cl 0.657 0.833 0.633
Cl 0.784 0.617 0.035
Cl 0.012 0.893 0.755
Cl 0.895 0.091 0.397
Cl 0.342 0.033 0.940
Cl 0.111 0.463 0.725
Cl 0.069 0.784 0.188
Cl 0.334 0.710 0.488
Cl 0.170 0.334 0.151
Cl 0.263 0.137 0.538
Cl 0.545 0.398 0.270
Cl 0.413 0.582 0.906
Cl 0.861 0.524 0.431
Cl 0.589 0.986 0.232
Na has 5 to 8 Te/Cl at 2.63–3.78 Å; Cu has 3 or 4 Te/Cl at 2.17–2.49 Å; Te–Cl contacts of 2.44–2.77 Å.
By those neighbours, the Na polyhedra share corners and edges with one another and form a three-dimensional network; the Cu polyhedra share corners with one another and form a three-dimensional network. All the bonds between cations and anions together form a three-dimensional network.
Volume 22.12 Å³/atom. Energy +51.2 meV/atom above DFT's lowest, where the learned potential had +12.4 above its own lowest of these.
On the final k-mesh, 3×3×3, the largest force is 0.020 eV/Å.
The gap is 1.04 eV, and the smallest direct one 1.10 eV.
The valence top lies at U, and is, by the weights at the k-mesh's own edge, 84% Cu d and 12% Cl p. Its inverse masses along x, y and z are 0.20, 0.67 and 0.27 per electron mass.
The conduction bottom lies at V, and is, by the weights at the k-mesh's own edge, 51% Te p, 22% Cl p, 17% Cu d and 6% Cl s. Its inverse masses along x, y and z are 1.10, 0.81 and 1.12 per electron mass.
The relaxation and the bands in r²SCAN+rVV10 took 61.68 CPU core-hours.
In our DFT code, on that code's own k-mesh, r²SCAN without rVV10 gives a gap of 1.05 eV and the hybrid with 24.1% exact exchange 2.93 eV. That share is 1/ε∞, with ε∞ = 4.15 from r²SCAN's linear response for S1, since this one's own ε∞ wasn't calculated. Adding the shift gives 2.92 eV.

F1-SQS, a special quasirandom structure of polymorph F1, has 30 atoms in the cell that was calculated.
Relaxed:
P1; a 8.257, b 9.396, c 9.856, α 74.1, β 67.4, γ 76.6
Na 0.025 0.497 0.264
Na 0.127 0.744 0.673
Na 0.888 0.386 0.958
Na 0.501 0.791 0.755
Cu 0.548 0.292 0.323
Cu 0.493 0.892 0.343
Cu 0.390 0.478 0.922
Cu 0.128 0.951 0.030
Cu 0.231 0.155 0.235
Cu 0.699 0.128 0.716
Cu 0.888 0.909 0.424
Cu 0.549 0.447 0.496
Te 0.154 0.271 0.629
Te 0.667 0.836 0.103
Cl 0.436 0.286 0.710
Cl 0.172 0.973 0.786
Cl 0.361 0.349 0.185
Cl 0.185 0.946 0.404
Cl 0.040 0.169 0.114
Cl 0.115 0.565 0.943
Cl 0.677 0.103 0.959
Cl 0.899 0.275 0.535
Cl 0.952 0.797 0.231
Cl 0.690 0.492 0.246
Cl 0.801 0.888 0.678
Cl 0.666 0.507 0.819
Cl 0.489 0.685 0.540
Cl 0.602 0.053 0.419
Cl 0.142 0.541 0.502
Cl 0.400 0.820 0.041
Na has 5 or 6 Te/Cl at 2.57–3.44 Å (uncounted ones from 3.48); Cu has 3 or 4 Te/Cl at 2.16–2.49 Å; Te–Cl contacts of 2.50–2.77 Å.
By those neighbours, the Na polyhedra share corners and edges with one another and form sheets; the Cu polyhedra share corners with one another and form sheets. All the bonds between cations and anions together form a three-dimensional network.
Volume 22.41 Å³/atom. Energy +78.7 meV/atom above DFT's lowest, where the learned potential had +38.5 above its own lowest of these.
On the final k-mesh, 3×3×3, the largest force is 0.034 eV/Å.
The gap is 0.54 eV, and direct.
The valence top lies at V, and is, by the weights at the k-mesh's own edge, 84% Cu d and 13% Cl p. Its inverse masses along x, y and z are 0.23, 0.21 and 0.16 per electron mass.
The conduction bottom lies at V, and is, by the weights at the k-mesh's own edge, 46% Te p, 26% Cu d, 19% Cl p and 5% Cl s. Its inverse masses along x, y and z are 0.66, 0.64 and 0.57 per electron mass.
The relaxation and the bands in r²SCAN+rVV10 took 56.53 CPU core-hours.
In our DFT code, on that code's own k-mesh, r²SCAN without rVV10 gives a gap of 0.54 eV and the hybrid with 24.1% exact exchange 2.22 eV. That share is 1/ε∞, with ε∞ = 4.15 from r²SCAN's linear response for S1, since this one's own ε∞ wasn't calculated. Adding the shift gives 2.22 eV.

F2-1, one ordering of polymorph F2, has 30 atoms in the cell that was calculated.
Its relaxation, from the learned potential's structure, with the volume in Å³/atom, the pressure in GPa, the largest force in eV/Å and the energy in meV/atom above the last step's:
22.796 -0.56 0.593 +7.09
22.342 -0.09 0.596 +6.11
22.320 -0.01 0.386 +2.40
22.301 +0.05 0.183 +0.79
22.306 +0.12 0.147 +0.39
22.311 +0.02 0.026 0.00
Relaxed:
P1; a 8.634, b 9.761, c 10.046, α 66.3, β 64.7, γ 65.3
Na 0.675 0.451 0.570
Na 0.624 0.982 0.599
Na 0.159 0.972 0.054
Na 0.086 0.487 0.109
Cu 0.723 0.323 0.995
Cu 0.643 0.633 0.894
Cu 0.050 0.540 0.538
Cu 0.933 0.012 0.794
Cu 0.165 0.756 0.537
Cu 0.166 0.134 0.391
Cu 0.537 0.035 0.046
Cu 0.466 0.603 0.193
Te 0.219 0.376 0.716
Te 0.697 0.888 0.232
Cl 0.661 0.614 0.270
Cl 0.796 0.120 0.199
Cl 0.957 0.994 0.568
Cl 0.528 0.889 0.912
Cl 0.171 0.735 0.321
Cl 0.002 0.812 0.992
Cl 0.911 0.462 0.946
Cl 0.747 0.666 0.631
Cl 0.148 0.127 0.760
Cl 0.318 0.616 0.701
Cl 0.427 0.497 0.058
Cl 0.034 0.386 0.414
Cl 0.676 0.223 0.848
Cl 0.512 0.300 0.506
Cl 0.418 0.973 0.453
Cl 0.236 0.166 0.134
Na has 5 or 6 Cl at 2.71–3.22 Å; Cu has 3 or 4 Te/Cl at 2.18–2.42 Å; Te–Cl contacts of 2.55–2.77 Å.
By those neighbours, the Na polyhedra share corners and edges with one another and form sheets; the Cu polyhedra share corners and edges with one another and form sheets. All the bonds between cations and anions together form a three-dimensional network.

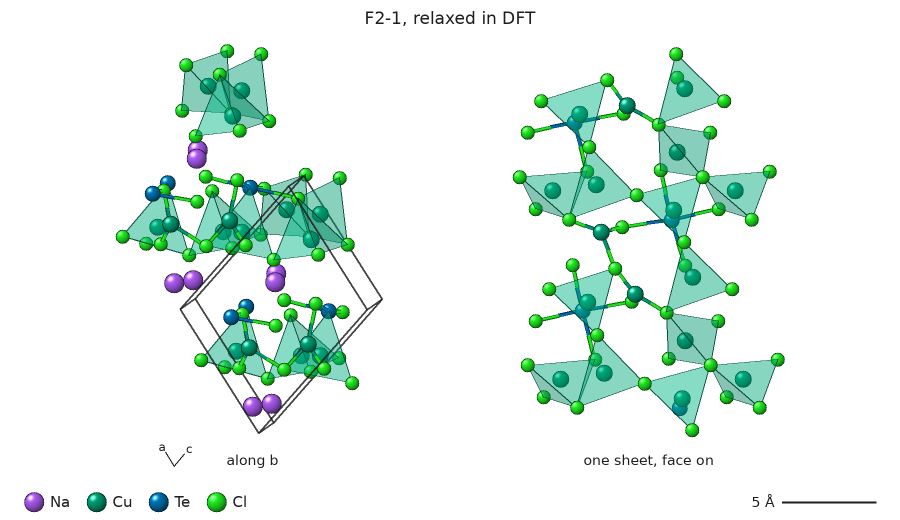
F2-1, relaxed in DFT, seen along b (left) and as one sheet, face on (right), with its conventional cell outlined. Polyhedra are drawn round Cu where four to nine neighbours enclose it, and the bonds of Na are left out.

Volume 22.31 Å³/atom. Energy +36.4 meV/atom above DFT's lowest, where the learned potential had +2.7 above its own lowest of these.
On the final k-mesh, 4×3×3, the largest force is 0.026 eV/Å.
The gap is 1.09 eV, and the smallest direct one 1.13 eV.
The valence top lies at Γ, and is, by the weights at the k-mesh's own edge, 85% Cu d and 12% Cl p. Its inverse masses along x, y and z are 0.04, 0.41 and 0.21 per electron mass.
The conduction bottom lies at T, and is, by the weights at the k-mesh's own edge, 51% Te p, 23% Cl p, 18% Cu d and 6% Cl s. Its inverse masses along x, y and z are 0.42, 0.94 and 0.71 per electron mass.
The relaxation and the bands in r²SCAN+rVV10 took 42.18 CPU core-hours.
In our DFT code, on that code's own k-mesh, r²SCAN without rVV10 gives a gap of 1.13 eV and the hybrid with 24.1% exact exchange 2.96 eV. That share is 1/ε∞, with ε∞ = 4.15 from r²SCAN's linear response for S1, since this one's own ε∞ wasn't calculated. Adding the shift gives 2.92 eV.
The bands nearest the valence top, in eV from it:
Γ: -0.29 -0.21 -0.12 0.00 1.31 1.41 1.55 1.62
X: -0.26 -0.23 -0.16 -0.05 1.33 1.47 1.47 1.58
Y: -0.23 -0.17 -0.13 -0.07 1.29 1.40 1.48 1.51
Z: -0.28 -0.19 -0.13 -0.06 1.32 1.45 1.52 1.61
R: -0.20 -0.20 -0.17 -0.06 1.29 1.39 1.52 1.57
T: -0.28 -0.16 -0.10 -0.04 1.09 1.27 1.66 1.75
U: -0.28 -0.21 -0.17 -0.02 1.31 1.42 1.54 1.66
V: -0.26 -0.17 -0.15 -0.07 1.14 1.17 1.64 1.72
0.5 of the way from Γ to X: -0.28 -0.22 -0.15 -0.02 1.31 1.43 1.52 1.60
0.5 of the way from Y to Γ: -0.27 -0.18 -0.13 -0.03 1.31 1.39 1.50 1.58
0.5 of the way from Γ to Z: -0.28 -0.20 -0.12 -0.03 1.30 1.44 1.52 1.62
0.5 of the way from R to Γ: -0.27 -0.20 -0.14 -0.03 1.29 1.40 1.51 1.61
0.5 of the way from Γ to T: -0.28 -0.17 -0.12 -0.02 1.19 1.42 1.58 1.62
0.5 of the way from U to Γ: -0.29 -0.22 -0.15 -0.01 1.31 1.42 1.54 1.64
0.5 of the way from Γ to V: -0.24 -0.20 -0.14 -0.06 1.26 1.32 1.51 1.67
The density of states per eV and atom, smeared by 0.1 eV, against the energy in eV from the valence top. An orbital's share counts only what lies in the atoms' spheres. Energies with no states are left out. Columns: total, Cl p, Cu s, Cu d, Te p.
-6.8: 0.02 0.01 0.00 0.00 0.00
-6.6: 0.31 0.08 0.02 0.01 0.03
-6.4: 0.59 0.15 0.03 0.01 0.06
-6.2: 0.52 0.13 0.03 0.01 0.05
-6.0: 0.58 0.15 0.04 0.02 0.03
-5.8: 0.66 0.18 0.05 0.02 0.03
-5.6: 0.55 0.16 0.04 0.02 0.01
-5.4: 0.60 0.18 0.03 0.03 0.01
-5.2: 0.76 0.23 0.02 0.05 0.01
-5.0: 1.03 0.33 0.01 0.08 0.01
-4.8: 1.22 0.40 0.01 0.11 0.01
-4.6: 1.48 0.49 0.01 0.16 0.01
-4.4: 1.44 0.48 0.01 0.17 0.01
-4.2: 1.13 0.38 0.00 0.12 0.01
-4.0: 1.07 0.37 0.00 0.11 0.01
-3.8: 1.19 0.42 0.00 0.11 0.01
-3.6: 1.10 0.41 0.00 0.08 0.01
-3.4: 1.02 0.38 0.00 0.07 0.01
-3.2: 0.62 0.22 0.00 0.06 0.01
-3.0: 0.13 0.04 0.00 0.02 0.01
-2.8: 0.30 0.05 0.00 0.09 0.05
-2.6: 0.31 0.05 0.00 0.08 0.04
-2.4: 0.03 0.01 0.00 0.01 0.00
-2.2: 0.03 0.00 0.00 0.02 0.00
-2.0: 0.33 0.01 0.00 0.27 0.00
-1.8: 0.90 0.02 0.00 0.78 0.00
-1.6: 0.88 0.03 0.00 0.75 0.00
-1.4: 1.36 0.04 0.00 1.16 0.01
-1.2: 1.96 0.06 0.01 1.67 0.01
-1.0: 2.18 0.08 0.01 1.81 0.02
-0.8: 1.92 0.09 0.01 1.57 0.02
-0.6: 1.30 0.08 0.01 1.02 0.02
-0.4: 1.13 0.08 0.00 0.88 0.01
-0.2: 0.96 0.08 0.00 0.72 0.01
0.0: 0.39 0.04 0.00 0.29 0.00
0.2: 0.01 0.00 0.00 0.01 0.00
1.0: 0.03 0.00 0.00 0.00 0.01
1.2: 0.29 0.04 0.00 0.03 0.09
1.4: 0.44 0.07 0.00 0.04 0.14
1.6: 0.47 0.08 0.00 0.03 0.15
1.8: 0.11 0.02 0.00 0.01 0.03
2.8: 0.02 0.00 0.00 0.00 0.00
3.0: 0.07 0.01 0.01 0.00 0.00
3.2: 0.04 0.00 0.01 0.00 0.00
3.4: 0.12 0.01 0.02 0.01 0.00
3.6: 0.12 0.01 0.02 0.00 0.00
3.8: 0.15 0.01 0.03 0.01 0.00
4.0: 0.18 0.02 0.03 0.01 0.00
4.2: 0.18 0.02 0.04 0.01 0.00
4.4: 0.29 0.02 0.05 0.01 0.00
4.6: 0.47 0.03 0.07 0.02 0.00
4.8: 0.41 0.03 0.05 0.01 0.00
5.0: 0.43 0.03 0.05 0.01 0.00
5.2: 0.44 0.03 0.05 0.01 0.00
5.4: 0.54 0.03 0.05 0.02 0.00
5.6: 0.60 0.04 0.05 0.02 0.00
5.8: 0.58 0.04 0.05 0.02 0.00
6.0: 0.52 0.03 0.03 0.02 0.00

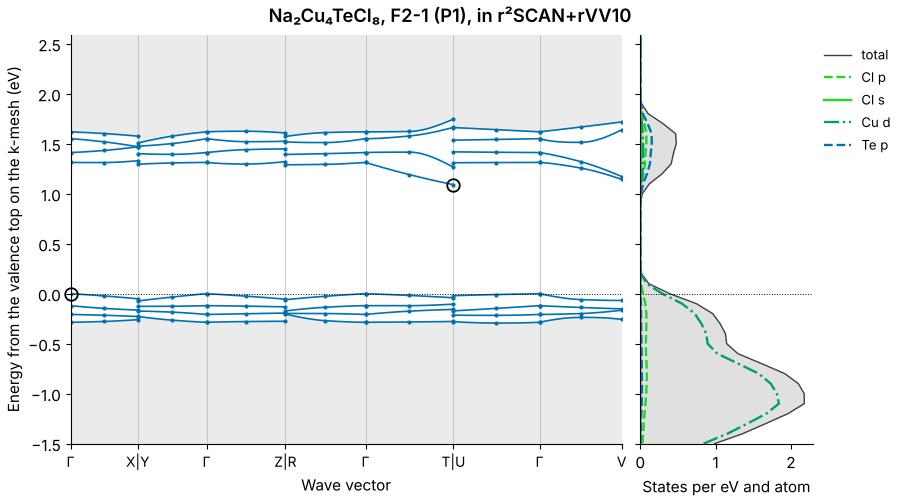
Bands and density of states of F2-1, in its cell of 30 atoms. The gap is 1.09 eV and indirect. The valence top lies at Γ with most weight on Cu d, and the conduction bottom at T with most on Te p. Dots are calculated levels and lines join them in order of energy; only 8 bands round the valence top were kept, and any others lie in the grey areas. Rings mark the band edges.

F2-22, an ordering of polymorph F2, has 30 atoms in the cell that was calculated.
Relaxed:
P1; a 8.834, b 9.799, c 9.949, α 64.3, β 64.9, γ 63.4
Na 0.323 0.436 0.559
Na 0.336 0.430 0.024
Na 0.842 0.931 0.532
Na 0.747 0.519 0.211
Cu 0.882 0.923 0.976
Cu 0.263 0.989 0.682
Cu 0.398 0.123 0.400
Cu 0.931 0.473 0.480
Cu 0.062 0.198 0.986
Cu 0.833 0.593 0.855
Cu 0.453 0.963 0.964
Cu 0.631 0.905 0.244
Te 0.782 0.274 0.636
Te 0.303 0.767 0.131
Cl 0.418 0.707 0.353
Cl 0.189 0.788 0.905
Cl 0.044 0.431 0.993
Cl 0.452 0.100 0.110
Cl 0.875 0.692 0.251
Cl 0.025 0.999 0.215
Cl 0.079 0.043 0.547
Cl 0.246 0.375 0.343
Cl 0.860 0.187 0.904
Cl 0.673 0.263 0.427
Cl 0.558 0.892 0.516
Cl 0.972 0.603 0.604
Cl 0.314 0.144 0.771
Cl 0.488 0.487 0.711
Cl 0.585 0.532 0.024
Cl 0.757 0.858 0.860
Na has 5 to 7 Te/Cl at 2.63–3.69 Å (uncounted ones from 3.63); Cu has 2 to 4 Te/Cl at 2.17–2.69 Å; Te–Cl contacts of 2.55–2.73 Å.
By those neighbours, the Na polyhedra share corners and edges with one another and form a three-dimensional network; the Cu polyhedra share corners with one another and form a three-dimensional network. All the bonds between cations and anions together form a three-dimensional network.
Volume 22.16 Å³/atom. Energy +48.2 meV/atom above DFT's lowest, where the learned potential had +15.1 above its own lowest of these.
On the final k-mesh, 4×3×3, the largest force is 0.020 eV/Å.
The gap is 1.05 eV, and the smallest direct one 1.08 eV.
The valence top lies at Z, and is, by the weights at the k-mesh's own edge, 86% Cu d and 11% Cl p. Its inverse masses along x, y and z are 0.12, 0.27 and 0.18 per electron mass.
The conduction bottom lies at U, and is, by the weights at the k-mesh's own edge, 48% Te p, 24% Cl p, 20% Cu d and 4% Cl s. Its inverse masses along x, y and z are 0.06, 0.30 and 0.43 per electron mass.
The relaxation and the bands in r²SCAN+rVV10 took 53.82 CPU core-hours.
In our DFT code, on that code's own k-mesh, r²SCAN without rVV10 gives a gap of 1.08 eV and the hybrid with 24.1% exact exchange 2.85 eV. That share is 1/ε∞, with ε∞ = 4.15 from r²SCAN's linear response for S1, since this one's own ε∞ wasn't calculated. Adding the shift gives 2.82 eV.

S1, an ordered state, has 30 atoms in the cell that was calculated.
Its relaxation, from the learned potential's structure, with the volume in Å³/atom, the pressure in GPa, the largest force in eV/Å and the energy in meV/atom above the last step's:
22.889 -0.60 0.498 +11.50
22.434 -0.15 0.507 +10.11
22.255 +0.09 0.336 +5.33
22.213 +0.02 0.135 +2.08
22.170 -0.05 0.193 +0.97
22.056 +0.20 0.285 +1.61
22.176 +0.11 0.378 +1.56
22.134 0.00 0.121 +0.21
22.136 -0.01 0.082 +0.07
22.110 +0.07 0.027 0.00
Relaxed:
P21; a 6.766, b 13.673, c 7.171, α 90.0, β 91.3, γ 90.0
Na 2a 0.257 0.253 0.258
Na 2a 0.733 0.998 0.156
Cu 2a 0.856 0.580 0.176
Cu 2a 0.765 0.402 0.143
Cu 2a 0.534 0.521 0.358
Cu 2a 0.702 0.233 0.876
Te 2a 0.227 0.788 0.438
Cl 2a 0.906 0.685 0.427
Cl 2a 0.496 0.345 0.020
Cl 2a 0.064 0.446 0.201
Cl 2a 0.530 0.601 0.090
Cl 2a 0.908 0.446 0.692
Cl 2a 0.563 0.891 0.482
Cl 2a 0.565 0.136 0.406
Cl 2a 0.957 0.169 0.052
Na has 6 or 7 Cl at 2.69–3.02 Å; Cu has 2 to 4 Te/Cl at 2.14–2.43 Å; Te–Cl contacts of 2.52–2.74 Å.
By those neighbours, the Na polyhedra share corners and edges with one another and form a three-dimensional network; the Cu polyhedra share corners with one another and form sheets. All the bonds between cations and anions together form a three-dimensional network.

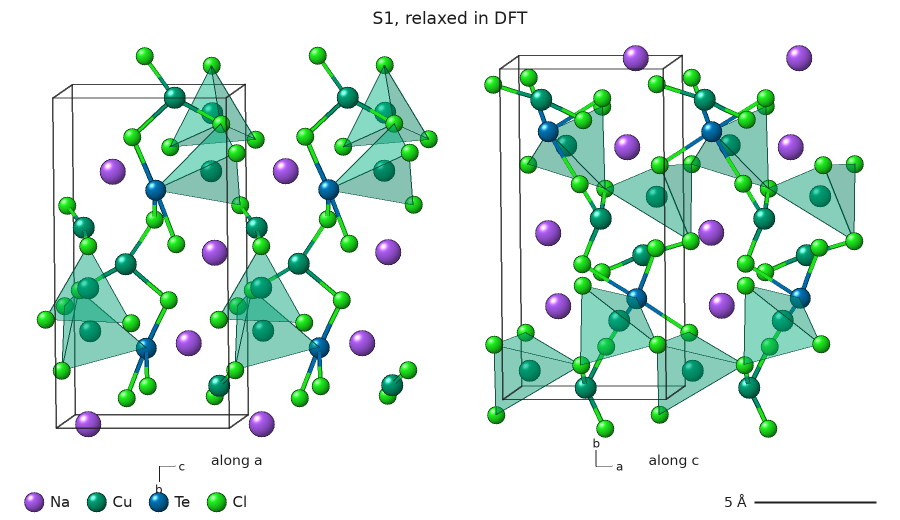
S1, relaxed in DFT, seen along a (left) and along c (right), with its conventional cell outlined. Polyhedra are drawn round Cu where four to nine neighbours enclose it, and the bonds of Na are left out.

Volume 22.11 Å³/atom. Energy +31.9 meV/atom above DFT's lowest, where the learned potential had 0.0 above its own lowest of these.
On the final k-mesh, 4×3×2, the largest force is 0.030 eV/Å.
The gap is 1.65 eV, and the smallest direct one 1.66 eV.
The valence top lies at 0.5 of the way from Y_2 to Γ, and is, by the weights at the k-mesh's own edge, 81% Cu d, 13% Cl p and 3% Te p. Its inverse masses along x, y and z are 0.20, 0.19 and 0.29 per electron mass.
The conduction bottom lies at Y_2, and is, by the weights at the k-mesh's own edge, 52% Te p, 25% Cl p, 13% Cu d and 5% Cl s. Its inverse masses along x, y and z are 0.38, 0.36 and 0.37 per electron mass.
The relaxation and the bands in r²SCAN+rVV10 took 41.83 CPU core-hours.
In our DFT code, on that code's own k-mesh, r²SCAN without rVV10 gives a gap of 1.69 eV and the hybrid with 24.1% exact exchange 3.55 eV. That share is 1/ε∞, with ε∞ = 4.15 from r²SCAN's linear response for this state. Adding the shift gives 3.51 eV.
The bands nearest the valence top, in eV from it:
Γ: -0.16 -0.14 -0.05 -0.04 1.71 1.83 2.02 2.08
Z: -0.13 -0.13 -0.04 -0.04 1.78 1.78 2.01 2.01
D: -0.17 -0.17 -0.11 -0.11 1.81 1.81 2.11 2.11
B: -0.24 -0.18 -0.15 -0.01 1.73 1.88 2.10 2.11
A: -0.26 -0.16 -0.13 -0.10 1.76 1.80 2.17 2.19
E: -0.22 -0.22 -0.10 -0.10 1.77 1.77 2.18 2.18
C_2: -0.18 -0.18 -0.05 -0.05 1.70 1.70 2.20 2.20
Y_2: -0.29 -0.14 -0.07 -0.01 1.65 1.75 2.19 2.22
0.5 of the way from Γ to Z: -0.14 -0.14 -0.05 -0.04 1.73 1.82 2.00 2.06
0.5 of the way from Z to D: -0.17 -0.17 -0.07 -0.07 1.79 1.79 2.06 2.06
0.5 of the way from D to B: -0.21 -0.17 -0.14 -0.04 1.75 1.86 2.10 2.11
0.5 of the way from B to Γ: -0.20 -0.15 -0.10 -0.03 1.72 1.87 2.06 2.09
0.5 of the way from Γ to A: -0.26 -0.14 -0.09 -0.04 1.73 1.84 2.08 2.13
0.5 of the way from A to E: -0.25 -0.18 -0.11 -0.10 1.76 1.79 2.18 2.19
0.5 of the way from E to Z: -0.20 -0.20 -0.07 -0.07 1.79 1.79 2.10 2.10
0.5 of the way from Z to C_2: -0.17 -0.17 -0.03 -0.03 1.75 1.75 2.09 2.09
0.5 of the way from C_2 to Y_2: -0.24 -0.15 -0.07 -0.02 1.66 1.74 2.19 2.21
0.5 of the way from Y_2 to Γ: -0.21 -0.15 -0.07 0.00 1.69 1.79 2.06 2.14
The density of states per eV and atom, smeared by 0.1 eV, against the energy in eV from the valence top. An orbital's share counts only what lies in the atoms' spheres. Energies with no states are left out. Columns: total, Cl p, Cu s, Cu d, Te p.
-6.4: 0.16 0.04 0.02 0.01 0.01
-6.2: 0.49 0.13 0.05 0.02 0.02
-6.0: 0.45 0.12 0.02 0.02 0.03
-5.8: 0.66 0.17 0.03 0.03 0.06
-5.6: 0.89 0.23 0.04 0.05 0.06
-5.4: 0.64 0.18 0.04 0.04 0.03
-5.2: 0.60 0.17 0.04 0.04 0.02
-5.0: 0.54 0.16 0.01 0.04 0.01
-4.8: 0.78 0.24 0.01 0.06 0.01
-4.6: 0.91 0.29 0.01 0.08 0.01
-4.4: 1.09 0.35 0.01 0.10 0.01
-4.2: 1.27 0.42 0.01 0.13 0.01
-4.0: 1.20 0.40 0.00 0.13 0.01
-3.8: 1.13 0.38 0.00 0.13 0.01
-3.6: 1.09 0.37 0.00 0.13 0.01
-3.4: 0.93 0.32 0.00 0.10 0.01
-3.2: 1.03 0.36 0.00 0.10 0.02
-3.0: 0.87 0.32 0.00 0.07 0.01
-2.8: 0.72 0.27 0.00 0.05 0.01
-2.6: 0.50 0.18 0.00 0.05 0.00
-2.4: 0.21 0.05 0.00 0.05 0.01
-2.2: 0.61 0.10 0.01 0.23 0.05
-2.0: 0.54 0.04 0.01 0.37 0.01
-1.8: 0.16 0.01 0.00 0.13 0.00
-1.6: 1.11 0.03 0.00 0.95 0.00
-1.4: 1.65 0.05 0.01 1.40 0.00
-1.2: 2.14 0.07 0.01 1.83 0.00
-1.0: 2.23 0.08 0.01 1.90 0.01
-0.8: 1.55 0.07 0.01 1.28 0.01
-0.6: 1.15 0.08 0.00 0.89 0.02
-0.4: 1.14 0.09 0.01 0.84 0.03
-0.2: 1.03 0.09 0.01 0.74 0.02
0.0: 0.51 0.05 0.01 0.35 0.01
0.2: 0.02 0.00 0.00 0.01 0.00
1.6: 0.15 0.02 0.00 0.01 0.05
1.8: 0.47 0.07 0.00 0.04 0.14
2.0: 0.31 0.05 0.00 0.02 0.10
2.2: 0.38 0.06 0.00 0.02 0.12
2.4: 0.03 0.00 0.00 0.00 0.01
2.6: 0.01 0.00 0.00 0.00 0.00
2.8: 0.08 0.01 0.01 0.01 0.00
3.0: 0.38 0.05 0.05 0.06 0.01
3.2: 0.19 0.03 0.03 0.03 0.00
3.8: 0.05 0.00 0.01 0.00 0.00
4.0: 0.16 0.01 0.02 0.01 0.00
4.2: 0.22 0.02 0.03 0.01 0.00
4.4: 0.19 0.01 0.03 0.01 0.00
4.6: 0.15 0.01 0.02 0.01 0.00
4.8: 0.36 0.02 0.05 0.02 0.00
5.0: 0.23 0.01 0.04 0.01 0.00
5.2: 0.35 0.02 0.05 0.01 0.00
5.4: 0.46 0.03 0.06 0.01 0.01
5.6: 0.40 0.03 0.04 0.01 0.00
5.8: 0.41 0.02 0.03 0.01 0.00
6.0: 0.51 0.03 0.03 0.02 0.00

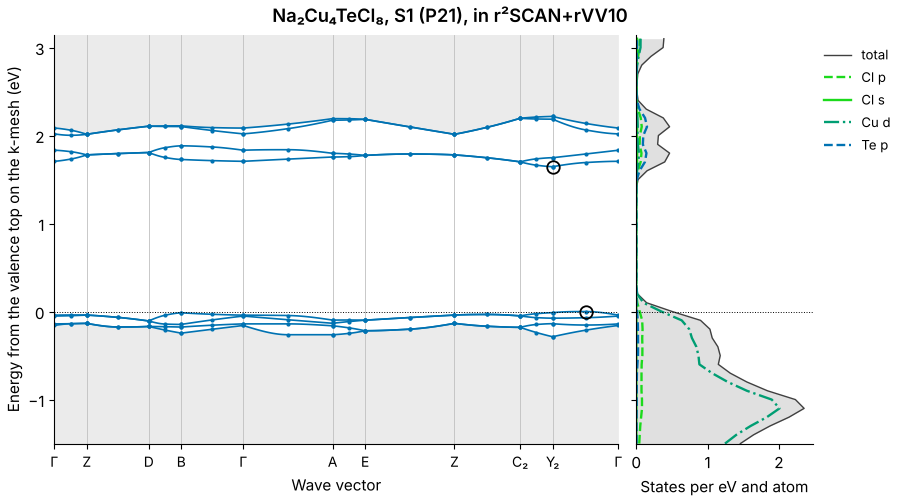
Bands and density of states of S1, in its cell of 30 atoms. The gap is 1.65 eV and indirect. The valence top lies between Y₂ and Γ with most weight on Cu d, and the conduction bottom at Y₂ with most on Te p. Dots are calculated levels and lines join them in order of energy; only 8 bands round the valence top were kept, and any others lie in the grey areas. Rings mark the band edges.

S14, an ordered state, has 60 atoms in the cell that was calculated.
Relaxed:
P1; a 7.228, b 10.689, c 17.310, α 88.5, β 88.8, γ 89.7
Na 0.012 0.431 0.167
Na 0.576 0.670 0.055
Na 0.000 0.943 0.424
Na 0.547 0.181 0.302
Na 0.954 0.432 0.659
Na 0.523 0.702 0.549
Na 0.010 0.927 0.907
Na 0.590 0.185 0.810
Cu 0.229 0.650 0.787
Cu 0.510 0.350 0.051
Cu 0.067 0.482 0.965
Cu 0.774 0.641 0.820
Cu 0.295 0.148 0.060
Cu 0.507 0.860 0.296
Cu 0.044 0.980 0.213
Cu 0.790 0.183 0.069
Cu 0.300 0.648 0.302
Cu 0.610 0.356 0.487
Cu 0.063 0.499 0.458
Cu 0.787 0.694 0.319
Cu 0.374 0.331 0.597
Cu 0.581 0.844 0.824
Cu 0.959 0.887 0.674
Cu 0.727 0.083 0.591
Te 0.089 0.317 0.872
Te 0.074 0.816 0.119
Te 0.083 0.318 0.377
Te 0.270 0.970 0.662
Cl 0.858 0.156 0.946
Cl 0.283 0.943 0.022
Cl 0.531 0.676 0.898
Cl 0.789 0.459 0.040
Cl 0.053 0.676 0.898
Cl 0.790 0.882 0.043
Cl 0.399 0.240 0.945
Cl 0.282 0.501 0.062
Cl 0.850 0.657 0.198
Cl 0.298 0.440 0.273
Cl 0.542 0.187 0.145
Cl 0.778 0.977 0.294
Cl 0.052 0.179 0.144
Cl 0.793 0.380 0.303
Cl 0.398 0.749 0.190
Cl 0.266 0.003 0.308
Cl 0.870 0.181 0.470
Cl 0.296 0.913 0.521
Cl 0.535 0.698 0.392
Cl 0.776 0.510 0.526
Cl 0.059 0.690 0.387
Cl 0.785 0.892 0.560
Cl 0.399 0.232 0.447
Cl 0.256 0.517 0.562
Cl 0.921 0.676 0.705
Cl 0.286 0.443 0.770
Cl 0.630 0.246 0.652
Cl 0.795 0.977 0.778
Cl 0.137 0.200 0.639
Cl 0.791 0.409 0.808
Cl 0.416 0.750 0.701
Cl 0.314 0.997 0.816
Na has 5 to 7 Cl at 2.71–3.20 Å; Cu has 2 to 4 Te/Cl at 2.16–2.67 Å (uncounted ones from 2.66); Te–Cl contacts of 2.53–2.76 Å.
By those neighbours, the Na polyhedra share corners and edges with one another and form sheets; the Cu polyhedra share corners and edges with one another and form sheets. All the bonds between cations and anions together form a three-dimensional network.
Volume 22.28 Å³/atom. Energy +38.7 meV/atom above DFT's lowest, where the learned potential had +3.0 above its own lowest of these.
On the final k-mesh, 3×2×2, the largest force is 0.015 eV/Å.
The gap is 0.94 eV, and direct.
The valence top lies at k = (0.000, 0.500, 0.000) in the calculated cell's axes, and is, by the weights at the k-mesh's own edge, 87% Cu d and 11% Cl p. Its inverse masses along x, y and z are 0.26, 0.18 and 0.00 per electron mass.
The conduction bottom lies at k = (0.000, 0.500, 0.000) in the calculated cell's axes, and is, by the weights at the k-mesh's own edge, 50% Te p, 22% Cl p, 20% Cu d and 6% Cl s. Its inverse masses along x, y and z are 1.22, 0.23 and 0.38 per electron mass.
The relaxation and the bands in r²SCAN+rVV10 took 7526 s on 60 CPU cores (Intel(R) Xeon(R) Processor).
In our DFT code, on that code's own k-mesh, r²SCAN without rVV10 gives a gap of 0.95 eV and the hybrid with 21.5% exact exchange 2.56 eV. That share is 1/ε∞, with ε∞ = 4.66 from r²SCAN's linear response for S4, since this one's own ε∞ wasn't calculated. Adding the shift gives 2.55 eV.

S165, an ordered state, has 30 atoms in the cell that was calculated.
Relaxed:
P1; a 7.301, b 7.319, c 12.408, α 90.0, β 87.8, γ 88.5
Na 0.389 0.407 0.469
Na 0.017 0.569 0.018
Na 0.859 0.267 0.301
Na 0.409 0.671 0.789
Cu 0.858 0.047 0.793
Cu 0.396 0.950 0.265
Cu 0.553 0.905 0.544
Cu 0.149 0.075 0.012
Cu 0.644 0.136 0.999
Cu 0.063 0.906 0.521
Cu 0.978 0.712 0.360
Cu 0.427 0.138 0.702
Te 0.922 0.361 0.740
Te 0.510 0.647 0.211
Cl 0.369 0.671 0.035
Cl 0.185 0.184 0.598
Cl 0.611 0.371 0.641
Cl 0.796 0.789 0.140
Cl 0.310 0.728 0.578
Cl 0.381 0.146 0.114
Cl 0.885 0.238 0.083
Cl 0.816 0.866 0.631
Cl 0.566 0.092 0.395
Cl 0.073 0.884 0.882
Cl 0.097 0.987 0.343
Cl 0.548 0.005 0.847
Cl 0.731 0.526 0.881
Cl 0.710 0.590 0.399
Cl 0.178 0.487 0.298
Cl 0.207 0.373 0.858
Na has 5 to 7 Cl at 2.67–3.16 Å; Cu has 3 or 4 Te/Cl at 2.21–2.45 Å; Te–Cl contacts of 2.45–2.63 Å.
By those neighbours, the Na polyhedra share corners, edges and faces with one another and form sheets; the Cu polyhedra share corners with one another and form sheets. All the bonds between cations and anions together form a three-dimensional network.
Volume 22.08 Å³/atom. Energy +50.5 meV/atom above DFT's lowest, where the learned potential had +7.3 above its own lowest of these.
On the final k-mesh, 3×3×2, the largest force is 0.024 eV/Å.
The gap is 1.03 eV, and the smallest direct one 1.03 eV.
The valence top lies at X, and is, by the weights at the k-mesh's own edge, 85% Cu d and 11% Cl p. Its inverse masses along x, y and z are 0.34, 0.10 and 0.05 per electron mass.
The conduction bottom lies at Γ, and is, by the weights at the k-mesh's own edge, 51% Te p, 26% Cl p, 13% Cu d and 6% Cl s. Its inverse masses along x, y and z are 0.60, 0.25 and 0.21 per electron mass.
The relaxation and the bands in r²SCAN+rVV10 took 65.73 CPU core-hours.
In our DFT code, on that code's own k-mesh, r²SCAN without rVV10 gives a gap of 1.04 eV and the hybrid with 24.1% exact exchange 3.01 eV. That share is 1/ε∞, with ε∞ = 4.15 from r²SCAN's linear response for S1, since this one's own ε∞ wasn't calculated. Adding the shift gives 3.00 eV.

S187, an ordered state, has 60 atoms in the cell that was calculated.
Relaxed:
Pc; a 13.714, b 7.309, c 13.494, α 90.0, β 90.1, γ 90.0
Na 2a 0.650 0.874 0.058
Na 2a 0.850 0.374 0.058
Na 2a 0.151 0.374 0.441
Na 2a 0.351 0.873 0.441
Cu 2a 0.180 0.127 0.738
Cu 2a 0.320 0.627 0.738
Cu 2a 0.680 0.626 0.761
Cu 2a 0.820 0.126 0.761
Cu 2a 0.633 0.745 0.397
Cu 2a 0.868 0.246 0.397
Cu 2a 0.134 0.248 0.103
Cu 2a 0.366 0.749 0.104
Te 2a 0.000 0.155 0.750
Te 2a 0.500 0.345 0.249
Cl 2a 0.233 0.113 0.573
Cl 2a 0.267 0.613 0.573
Cl 2a 0.767 0.116 0.926
Cl 2a 0.734 0.616 0.926
Cl 2a 0.992 0.400 0.884
Cl 2a 0.496 0.616 0.389
Cl 2a 0.493 0.105 0.112
Cl 2a 0.996 0.877 0.614
Cl 2a 0.750 0.622 0.184
Cl 2a 0.750 0.122 0.184
Cl 2a 0.250 0.622 0.315
Cl 2a 0.250 0.122 0.315
Cl 2a 0.504 0.623 0.113
Cl 2a 0.007 0.394 0.612
Cl 2a 0.509 0.100 0.384
Cl 2a 0.005 0.884 0.890
Na has 7 Cl at 2.82–3.06 Å; Cu has 2 or 4 Te/Cl at 2.11–2.49 Å; Te–Cl contacts of 2.55–2.74 Å.
By those neighbours, the Na polyhedra share edges with one another and form sheets; the Cu polyhedra share corners with one another and form sheets. All the bonds between cations and anions together form a three-dimensional network.
Volume 22.54 Å³/atom. Energy +45.2 meV/atom above DFT's lowest, where the learned potential had +7.6 above its own lowest of these.
On the final k-mesh, 3×2×2, the largest force is 0.028 eV/Å.
The gap is 1.28 eV, and direct to within 0.005 eV.
The valence top lies at k = (0.333, 0.000, 0.000) in the calculated cell's axes, and is, by the weights at the k-mesh's own edge, 74% Cu d, 10% Te p, 10% Cl p and 4% Cu p. Its inverse masses along x, y and z are 0.53, 0.29 and 0.21 per electron mass.
The conduction bottom lies at k = (0.000, 0.000, 0.000) in the calculated cell's axes, and is, by the weights at the k-mesh's own edge, 50% Te p, 20% Cu d, 18% Cl p and 7% Cl s. Its inverse masses along x, y and z are 0.44, 2.31 and -0.05 per electron mass.
The relaxation and the bands in r²SCAN+rVV10 took 93.6 CPU core-hours.
In our DFT code, on that code's own k-mesh, r²SCAN without rVV10 gives a gap of 1.29 eV and the hybrid with 24.1% exact exchange 3.02 eV. That share is 1/ε∞, with ε∞ = 4.15 from r²SCAN's linear response for S1, since this one's own ε∞ wasn't calculated. Adding the shift gives 3.02 eV.

S199, an ordered state, has 15 atoms in the cell that was calculated.
Relaxed:
P1; a 6.600, b 6.906, c 7.324, α 86.1, β 88.5, γ 79.6
Na 0.956 0.260 0.809
Na 0.993 0.739 0.779
Cu 0.472 0.606 0.510
Cu 0.429 0.224 0.531
Cu 0.968 0.357 0.288
Cu 0.515 0.385 0.030
Te 0.963 0.005 0.290
Cl 0.741 0.050 0.611
Cl 0.793 0.540 0.042
Cl 0.815 0.538 0.531
Cl 0.313 0.425 0.781
Cl 0.290 0.920 0.529
Cl 0.303 0.447 0.296
Cl 0.645 0.059 0.095
Cl 0.184 0.945 0.002
Na has 5 or 6 Cl at 2.71–3.02 Å; Cu has 4 Te/Cl at 2.23–2.58 Å; Te–Cl contacts of 2.53–2.77 Å.
By those neighbours, the Na polyhedra share edges and faces with one another and form chains; the Cu polyhedra share corners and edges with one another and form a three-dimensional network. All the bonds between cations and anions together form a three-dimensional network.
Volume 21.84 Å³/atom. Energy +47.9 meV/atom above DFT's lowest, where the learned potential had +7.8 above its own lowest of these.
On the final k-mesh, 4×4×3, the largest force is 0.014 eV/Å.
The gap is 1.20 eV, and the smallest direct one 1.24 eV.
The valence top lies at Z, and is, by the weights at the k-mesh's own edge, 86% Cu d and 12% Cl p. Its inverse masses along x, y and z are 0.30, 0.17 and 0.56 per electron mass.
The conduction bottom lies at X, and is, by the weights at the k-mesh's own edge, 54% Te p, 21% Cl p, 15% Cu d and 7% Cl s. Its inverse masses along x, y and z are 0.35, 0.27 and 1.78 per electron mass.
The relaxation and the bands in r²SCAN+rVV10 took 12.56 CPU core-hours.
In our DFT code, on that code's own k-mesh, r²SCAN without rVV10 gives a gap of 1.25 eV and the hybrid with 24.1% exact exchange 3.20 eV. That share is 1/ε∞, with ε∞ = 4.15 from r²SCAN's linear response for S1, since this one's own ε∞ wasn't calculated. Adding the shift gives 3.15 eV.

S24, an ordered state, has 60 atoms in the cell that was calculated.
Its relaxation, from the learned potential's structure, with the volume in Å³/atom, the pressure in GPa, the largest force in eV/Å and the energy in meV/atom above the last step's:
22.726 -0.56 0.554 +10.88
22.275 -0.11 0.560 +9.46
22.141 +0.07 0.346 +5.13
22.107 +0.07 0.192 +3.16
22.101 +0.02 0.122 +2.36
22.043 -0.15 0.329 +1.97
21.940 +0.06 0.275 +1.62
21.910 -0.03 0.132 +0.86
21.913 -0.01 0.177 +0.63
21.958 -0.04 0.180 +0.67
21.917 -0.01 0.131 +0.32
21.812 +0.15 0.358 +1.19
21.889 +0.10 0.213 +0.68
21.906 0.00 0.151 +0.14
21.906 +0.02 0.151 +0.14
22.347 -0.45 0.154 +0.79
21.907 0.00 0.028 0.00
Relaxed:
P1; a 9.517, b 10.103, c 13.682, α 90.0, β 91.0, γ 92.1
Na 0.259 0.009 0.261
Na 0.744 0.993 0.760
Na 0.548 0.205 0.999
Na 0.458 0.790 0.502
Na 0.753 0.509 0.258
Na 0.248 0.491 0.761
Na 0.054 0.713 0.996
Na 0.952 0.289 0.497
Cu 0.479 0.157 0.585
Cu 0.550 0.193 0.403
Cu 0.450 0.800 0.899
Cu 0.519 0.839 0.079
Cu 0.477 0.400 0.526
Cu 0.447 0.589 0.018
Cu 0.727 0.089 0.229
Cu 0.269 0.912 0.730
Cu 0.982 0.653 0.583
Cu 0.058 0.682 0.401
Cu 0.950 0.315 0.901
Cu 0.021 0.345 0.082
Cu 0.973 0.898 0.524
Cu 0.017 0.105 0.023
Cu 0.217 0.590 0.240
Cu 0.775 0.410 0.729
Te 0.142 0.100 0.788
Te 0.859 0.901 0.283
Te 0.655 0.603 0.788
Te 0.357 0.403 0.290
Cl 0.322 0.251 0.694
Cl 0.251 0.766 0.347
Cl 0.752 0.238 0.841
Cl 0.688 0.747 0.180
Cl 0.385 0.056 0.444
Cl 0.618 0.936 0.943
Cl 0.671 0.301 0.590
Cl 0.743 0.887 0.459
Cl 0.315 0.719 0.103
Cl 0.258 0.110 0.963
Cl 0.962 0.952 0.890
Cl 0.524 0.425 0.138
Cl 0.038 0.050 0.389
Cl 0.458 0.582 0.638
Cl 0.504 0.048 0.167
Cl 0.494 0.950 0.672
Cl 0.820 0.753 0.687
Cl 0.745 0.263 0.340
Cl 0.247 0.736 0.839
Cl 0.181 0.249 0.191
Cl 0.886 0.553 0.441
Cl 0.127 0.439 0.946
Cl 0.168 0.803 0.591
Cl 0.243 0.388 0.463
Cl 0.826 0.205 0.092
Cl 0.793 0.609 0.946
Cl 0.473 0.452 0.894
Cl 0.037 0.925 0.137
Cl 0.540 0.553 0.390
Cl 0.958 0.081 0.637
Cl 0.001 0.550 0.168
Cl 0.998 0.449 0.670
Na has 6 or 7 Cl at 2.67–3.04 Å; Cu has 2 to 4 Te/Cl at 2.13–2.49 Å; Te–Cl contacts of 2.51–2.76 Å.
By those neighbours, the Na polyhedra share corners and edges with one another and form a three-dimensional network; the Cu polyhedra share corners with one another and form sheets. All the bonds between cations and anions together form a three-dimensional network.

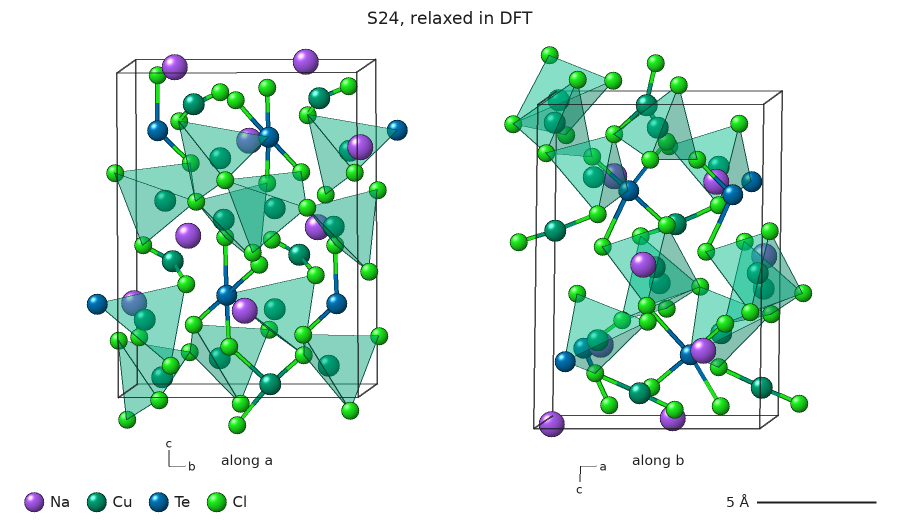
S24, relaxed in DFT, seen along a (left) and along b (right), with its conventional cell outlined. Polyhedra are drawn round Cu where four to nine neighbours enclose it, and the bonds of Na are left out.

Volume 21.91 Å³/atom. Energy +34.5 meV/atom above DFT's lowest, where the learned potential had +3.5 above its own lowest of these.
On the final k-mesh, 3×3×2, the largest force is 0.028 eV/Å.
The gap is 1.34 eV, and the smallest direct one 1.37 eV.
The valence top lies at k = (0.000, 0.000, 0.000) in the calculated cell's axes, and is, by the weights at the k-mesh's own edge, 86% Cu d and 12% Cl p. Its inverse masses along x, y and z are 0.09, 0.18 and 0.06 per electron mass.
The conduction bottom lies at k = (-0.333, 0.333, 0.000) in the calculated cell's axes, and is, by the weights at the k-mesh's own edge, 53% Te p, 24% Cl p, 15% Cu d and 5% Cl s. Its inverse masses along x, y and z are 0.34, 0.28 and 0.71 per electron mass.
The relaxation and the bands in r²SCAN+rVV10 took 2461 s on 60 CPU cores (Intel(R) Xeon(R) Processor), not counting earlier runs of it.
In our DFT code, on that code's own k-mesh, r²SCAN without rVV10 gives a gap of 1.32 eV and the hybrid with 21.5% exact exchange 3.01 eV. That share is 1/ε∞, with ε∞ = 4.66 from r²SCAN's linear response for S4, since this one's own ε∞ wasn't calculated. Adding the shift gives 3.02 eV.
The density of states per eV and atom, smeared by 0.1 eV, against the energy in eV from the valence top. An orbital's share counts only what lies in the atoms' spheres. Energies with no states are left out. Columns: total, Cl p, Cu s, Cu d, Te p.
-6.6: 0.07 0.02 0.01 0.00 0.00
-6.4: 0.43 0.11 0.04 0.01 0.02
-6.2: 0.40 0.10 0.03 0.01 0.03
-6.0: 0.73 0.18 0.03 0.02 0.07
-5.8: 0.75 0.19 0.04 0.04 0.05
-5.6: 0.59 0.16 0.04 0.05 0.02
-5.4: 0.58 0.16 0.03 0.04 0.02
-5.2: 0.52 0.15 0.03 0.03 0.01
-5.0: 0.75 0.23 0.02 0.05 0.01
-4.8: 0.83 0.26 0.01 0.07 0.01
-4.6: 1.07 0.34 0.01 0.10 0.01
-4.4: 1.34 0.44 0.01 0.13 0.01
-4.2: 1.29 0.43 0.00 0.13 0.01
-4.0: 1.11 0.37 0.00 0.12 0.01
-3.8: 1.17 0.39 0.00 0.15 0.01
-3.6: 1.12 0.38 0.00 0.13 0.01
-3.4: 0.98 0.35 0.00 0.10 0.01
-3.2: 0.93 0.34 0.00 0.08 0.01
-3.0: 0.83 0.31 0.00 0.07 0.01
-2.8: 0.46 0.17 0.00 0.04 0.01
-2.6: 0.30 0.07 0.00 0.07 0.03
-2.4: 0.39 0.08 0.01 0.11 0.04
-2.2: 0.23 0.02 0.01 0.16 0.00
-2.0: 0.37 0.02 0.01 0.28 0.00
-1.8: 0.56 0.02 0.00 0.48 0.00
-1.6: 1.56 0.04 0.01 1.34 0.00
-1.4: 1.91 0.06 0.01 1.63 0.00
-1.2: 1.96 0.07 0.01 1.65 0.01
-1.0: 1.91 0.08 0.01 1.60 0.01
-0.8: 1.44 0.08 0.01 1.16 0.01
-0.6: 1.34 0.09 0.01 1.02 0.02
-0.4: 0.98 0.07 0.01 0.72 0.03
-0.2: 0.69 0.06 0.01 0.50 0.02
0.0: 0.37 0.03 0.00 0.28 0.00
0.2: 0.02 0.00 0.00 0.01 0.00
1.2: 0.02 0.00 0.00 0.00 0.01
1.4: 0.26 0.04 0.00 0.02 0.08
1.6: 0.37 0.06 0.00 0.03 0.12
1.8: 0.41 0.07 0.00 0.03 0.13
2.0: 0.25 0.04 0.00 0.01 0.08
2.2: 0.01 0.00 0.00 0.00 0.00
2.4: 0.01 0.00 0.00 0.00 0.00
2.6: 0.05 0.01 0.01 0.01 0.00
2.8: 0.18 0.02 0.03 0.03 0.00
3.0: 0.24 0.03 0.04 0.03 0.00
3.2: 0.18 0.02 0.03 0.02 0.00
3.4: 0.01 0.00 0.00 0.00 0.00
3.6: 0.01 0.00 0.00 0.00 0.00
3.8: 0.08 0.01 0.01 0.00 0.00
4.0: 0.21 0.02 0.03 0.01 0.00
4.2: 0.22 0.02 0.03 0.01 0.00
4.4: 0.16 0.01 0.02 0.01 0.00
4.6: 0.25 0.02 0.04 0.01 0.00
4.8: 0.33 0.02 0.05 0.01 0.00
5.0: 0.27 0.02 0.04 0.01 0.00
5.2: 0.35 0.02 0.05 0.01 0.00
5.4: 0.37 0.02 0.04 0.01 0.00
5.6: 0.50 0.03 0.05 0.02 0.01
5.8: 0.56 0.03 0.04 0.02 0.01
6.0: 0.55 0.03 0.03 0.02 0.01
6.2: 0.56 0.03 0.03 0.02 0.01
6.4: 0.61 0.04 0.03 0.02 0.01
6.6: 0.55 0.03 0.03 0.01 0.01
6.8: 0.53 0.03 0.03 0.01 0.01
7.0: 0.65 0.04 0.03 0.02 0.01
7.2: 0.67 0.04 0.02 0.02 0.01
7.4: 0.58 0.03 0.02 0.01 0.00

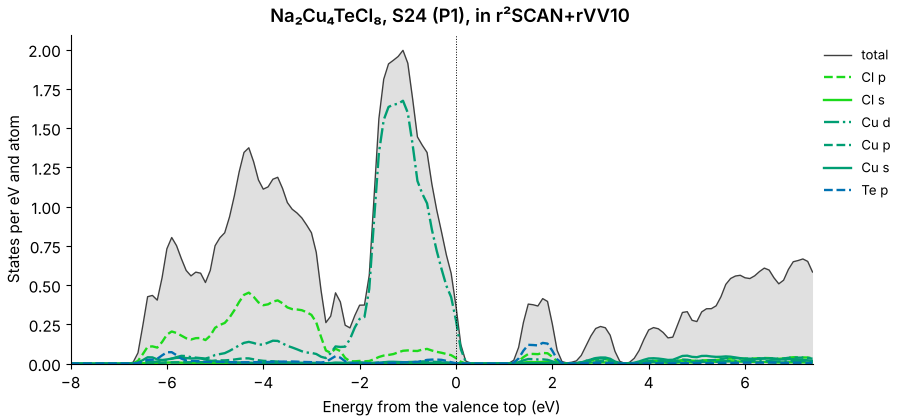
Density of states of S24, smeared by 0.1 eV. The gap on the k-mesh is 1.34 eV. The valence top has most weight on Cu d, and the conduction bottom on Te p. No bands along a path were calculated for this cell of 60 atoms.

S290, an ordered state, has 60 atoms in the cell that was calculated.
Relaxed:
P1; a 9.845, b 10.057, c 13.661, α 89.0, β 88.1, γ 85.2
Na 0.608 0.429 0.515
Na 0.684 0.305 0.001
Na 0.097 0.428 0.520
Na 0.768 0.253 0.711
Na 0.673 0.820 0.019
Na 0.109 0.934 0.532
Na 0.202 0.820 0.998
Na 0.590 0.929 0.523
Cu 0.123 0.380 0.130
Cu 0.879 0.104 0.208
Cu 0.012 0.610 0.164
Cu 0.906 0.621 0.704
Cu 0.805 0.474 0.192
Cu 0.093 0.164 0.783
Cu 0.981 0.795 0.290
Cu 0.314 0.445 0.778
Cu 0.283 0.715 0.688
Cu 0.405 0.621 0.209
Cu 0.521 0.000 0.208
Cu 0.398 0.118 0.713
Cu 0.258 0.017 0.230
Cu 0.531 0.729 0.745
Cu 0.464 0.282 0.267
Cu 0.842 0.929 0.782
Te 0.341 0.648 0.381
Te 0.944 0.574 0.876
Te 0.837 0.152 0.380
Te 0.430 0.095 0.889
Cl 0.091 0.680 0.603
Cl 0.221 0.571 0.100
Cl 0.844 0.453 0.604
Cl 0.924 0.300 0.114
Cl 0.922 0.833 0.923
Cl 0.079 0.595 0.345
Cl 0.078 0.187 0.423
Cl 0.931 0.320 0.857
Cl 0.968 0.054 0.680
Cl 0.801 0.698 0.182
Cl 0.225 0.295 0.682
Cl 0.055 0.938 0.172
Cl 0.791 0.403 0.354
Cl 0.695 0.569 0.932
Cl 0.209 0.638 0.842
Cl 0.376 0.388 0.412
Cl 0.570 0.178 0.605
Cl 0.702 0.059 0.109
Cl 0.348 0.920 0.635
Cl 0.430 0.832 0.134
Cl 0.417 0.350 0.914
Cl 0.563 0.096 0.349
Cl 0.582 0.687 0.425
Cl 0.465 0.829 0.884
Cl 0.474 0.545 0.673
Cl 0.292 0.217 0.168
Cl 0.732 0.798 0.679
Cl 0.558 0.441 0.168
Cl 0.282 0.908 0.373
Cl 0.169 0.078 0.927
Cl 0.695 0.094 0.861
Cl 0.876 0.891 0.425
Na has 5 to 8 Te/Cl at 2.61–3.78 Å (uncounted ones from 3.49); Cu has 3 or 4 Te/Cl at 2.20–2.61 Å; Te–Cl contacts of 2.52–2.76 Å.
By those neighbours, the Na polyhedra share corners and edges with one another and form sheets; the Cu polyhedra share corners and edges with one another and form sheets. All the bonds between cations and anions together form a three-dimensional network.
Volume 22.45 Å³/atom. Energy +44.0 meV/atom above DFT's lowest, where the learned potential had +8.9 above its own lowest of these.
On the final k-mesh, 3×3×2, the largest force is 0.016 eV/Å.
The gap is 0.95 eV, and the smallest direct one 0.99 eV.
The valence top lies at k = (0.000, 0.000, 0.000) in the calculated cell's axes, and is, by the weights at the k-mesh's own edge, 87% Cu d and 11% Cl p. Its inverse masses along x, y and z are 0.20, 0.32 and 0.02 per electron mass.
The conduction bottom lies at k = (-0.333, 0.333, 0.000) in the calculated cell's axes, and is, by the weights at the k-mesh's own edge, 53% Te p, 23% Cl p, 16% Cu d and 5% Cl s. Its inverse masses along x, y and z are 0.92, 0.88 and 0.09 per electron mass.
The relaxation and the bands in r²SCAN+rVV10 took 152.97 CPU core-hours.
In our DFT code, on that code's own k-mesh, r²SCAN without rVV10 gives a gap of 0.92 eV and the hybrid with 24.1% exact exchange 2.76 eV. That share is 1/ε∞, with ε∞ = 4.15 from r²SCAN's linear response for S1, since this one's own ε∞ wasn't calculated. Adding the shift gives 2.80 eV.

S3, an ordered state, has 30 atoms in the cell that was calculated.
Its relaxation, from the learned potential's structure, with the volume in Å³/atom, the pressure in GPa, the largest force in eV/Å and the energy in meV/atom above the last step's:
22.919 -0.53 0.467 +5.61
22.463 -0.05 0.468 +4.85
22.435 +0.16 0.071 +0.22
22.529 +0.02 0.041 +0.08
22.516 -0.01 0.014 0.00
Relaxed:
P21; a 6.726, b 13.665, c 7.362, α 90.0, β 93.5, γ 90.0
Na 2a 0.833 0.021 0.211
Na 2a 0.358 0.998 0.732
Cu 2a 0.635 0.658 0.656
Cu 2a 0.745 0.202 0.742
Cu 2a 0.294 0.197 0.006
Cu 2a 0.847 0.777 0.483
Te 2a 0.668 0.377 0.738
Cl 2a 0.417 0.617 0.035
Cl 2a 0.380 0.597 0.505
Cl 2a 0.108 0.927 0.988
Cl 2a 0.372 0.359 0.943
Cl 2a 0.960 0.416 0.516
Cl 2a 0.554 0.841 0.576
Cl 2a 0.933 0.686 0.779
Cl 2a 0.915 0.665 0.272
Na has 6 Cl at 2.73–2.94 Å; Cu has 2 or 4 Te/Cl at 2.16–2.56 Å (uncounted ones from 2.62); Te–Cl contacts of 2.54–2.72 Å.
By those neighbours, the Na polyhedra share corners with one another and form sheets; the Cu polyhedra share corners with one another and form sheets. All the bonds between cations and anions together form a three-dimensional network.

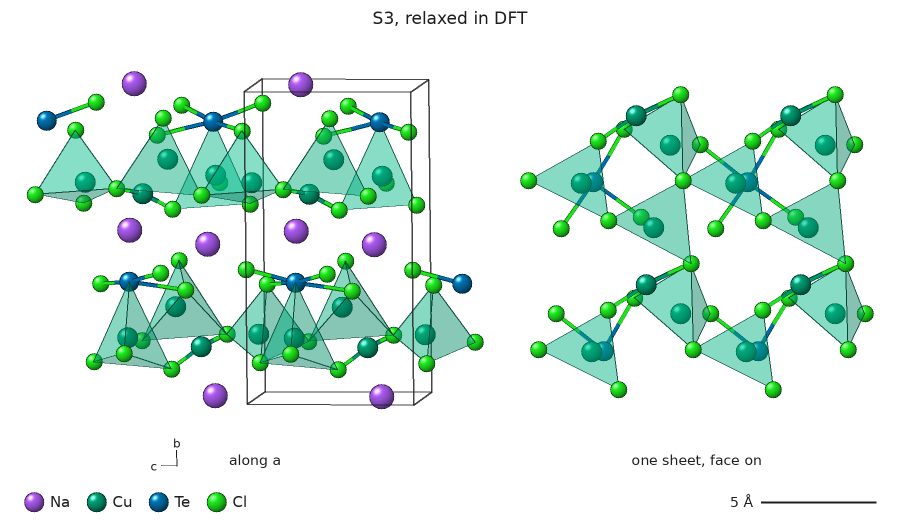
S3, relaxed in DFT, seen along a (left) and as one sheet, face on (right), with its conventional cell outlined. Polyhedra are drawn round Cu where four to nine neighbours enclose it, and the bonds of Na are left out.

Volume 22.52 Å³/atom. Energy +35.0 meV/atom above DFT's lowest, where the learned potential had +1.5 above its own lowest of these.
On the final k-mesh, 4×3×2, the largest force is 0.017 eV/Å.
The gap is 1.35 eV, and the smallest direct one 1.41 eV.
The valence top lies at Γ, and is, by the weights at the k-mesh's own edge, 86% Cu d and 12% Cl p. Its inverse masses along x, y and z are 0.28, 0.17 and 0.38 per electron mass.
The conduction bottom lies at Y_2, and is, by the weights at the k-mesh's own edge, 55% Te p, 24% Cl p, 13% Cu d and 6% Cl s. Its inverse masses along x, y and z are 0.44, 0.24 and 1.62 per electron mass.
The relaxation and the bands in r²SCAN+rVV10 took 1400 s on 60 CPU cores (Intel(R) Xeon(R) Processor).
In our DFT code, on that code's own k-mesh, r²SCAN without rVV10 gives a gap of 1.40 eV and the hybrid with 21.5% exact exchange 3.08 eV. That share is 1/ε∞, with ε∞ = 4.66 from r²SCAN's linear response for S4, since this one's own ε∞ wasn't calculated. Adding the shift gives 3.03 eV.
The bands nearest the valence top, in eV from it:
Γ: -0.52 -0.51 -0.49 -0.39 -0.34 -0.32 -0.03 0.00 1.49 1.53 1.78 1.82 2.58 3.33 4.19 4.20
Z: -0.51 -0.51 -0.44 -0.44 -0.32 -0.32 -0.02 -0.02 1.51 1.51 1.80 1.80 2.93 2.93 4.19 4.19
D: -0.49 -0.49 -0.45 -0.45 -0.27 -0.27 -0.14 -0.14 1.53 1.53 1.93 1.93 3.62 3.62 3.96 3.96
B: -0.51 -0.48 -0.46 -0.44 -0.28 -0.24 -0.14 -0.14 1.52 1.52 1.93 1.93 3.57 3.60 3.99 4.16
A: -0.50 -0.49 -0.42 -0.39 -0.31 -0.30 -0.20 -0.14 1.80 1.80 1.90 1.91 3.84 3.94 4.30 4.36
E: -0.51 -0.51 -0.41 -0.41 -0.29 -0.29 -0.19 -0.19 1.81 1.81 1.91 1.91 3.92 3.92 4.31 4.31
C_2: -0.51 -0.51 -0.41 -0.41 -0.35 -0.35 -0.08 -0.08 1.38 1.38 2.02 2.02 3.57 3.57 3.90 3.90
Y_2: -0.54 -0.46 -0.44 -0.39 -0.35 -0.34 -0.10 -0.06 1.35 1.40 2.02 2.02 3.43 3.61 3.82 3.98
0.5 of the way from Γ to Z: -0.51 -0.51 -0.47 -0.40 -0.33 -0.32 -0.03 -0.01 1.49 1.53 1.79 1.81 2.68 3.20 4.18 4.20
0.5 of the way from Z to D: -0.48 -0.48 -0.44 -0.44 -0.32 -0.32 -0.08 -0.08 1.61 1.61 1.77 1.77 3.20 3.20 4.18 4.18
0.5 of the way from D to B: -0.51 -0.48 -0.46 -0.44 -0.28 -0.25 -0.14 -0.14 1.52 1.53 1.93 1.93 3.59 3.61 3.96 4.06
0.5 of the way from B to Γ: -0.52 -0.47 -0.44 -0.41 -0.33 -0.31 -0.09 -0.06 1.60 1.61 1.76 1.77 2.93 3.56 4.10 4.34
0.5 of the way from Γ to A: -0.49 -0.46 -0.42 -0.41 -0.36 -0.31 -0.12 -0.10 1.63 1.64 1.84 1.85 3.18 3.70 3.92 4.21
0.5 of the way from A to E: -0.51 -0.49 -0.42 -0.40 -0.30 -0.30 -0.21 -0.16 1.80 1.81 1.90 1.91 3.87 3.94 4.31 4.33
0.5 of the way from E to Z: -0.47 -0.47 -0.41 -0.41 -0.34 -0.34 -0.11 -0.11 1.64 1.64 1.84 1.84 3.42 3.42 4.03 4.03
0.5 of the way from Z to C_2: -0.52 -0.52 -0.41 -0.41 -0.34 -0.34 -0.06 -0.06 1.44 1.44 1.90 1.90 3.23 3.23 4.05 4.05
0.5 of the way from C_2 to Y_2: -0.53 -0.48 -0.43 -0.39 -0.35 -0.34 -0.09 -0.07 1.36 1.40 2.02 2.02 3.48 3.61 3.84 3.96
0.5 of the way from Y_2 to Γ: -0.53 -0.51 -0.41 -0.40 -0.36 -0.33 -0.06 -0.04 1.43 1.45 1.89 1.92 2.97 3.50 3.94 4.14
The density of states per eV and atom, smeared by 0.1 eV, against the energy in eV from the valence top. An orbital's share counts only what lies in the atoms' spheres. Energies with no states are left out. Columns: total, Cl p, Cu s, Cu d, Te p.
-6.6: 0.02 0.01 0.00 0.00 0.00
-6.4: 0.32 0.08 0.02 0.01 0.03
-6.2: 0.56 0.14 0.03 0.01 0.05
-6.0: 0.67 0.17 0.04 0.02 0.05
-5.8: 0.95 0.25 0.06 0.04 0.06
-5.6: 0.71 0.19 0.05 0.03 0.03
-5.4: 0.42 0.12 0.03 0.02 0.01
-5.2: 0.50 0.15 0.02 0.03 0.01
-5.0: 0.81 0.25 0.01 0.06 0.01
-4.8: 1.23 0.39 0.01 0.12 0.01
-4.6: 1.41 0.46 0.01 0.15 0.01
-4.4: 1.35 0.45 0.01 0.14 0.01
-4.2: 1.23 0.42 0.00 0.12 0.01
-4.0: 1.17 0.40 0.00 0.11 0.01
-3.8: 1.06 0.37 0.00 0.10 0.01
-3.6: 1.20 0.43 0.00 0.10 0.02
-3.4: 1.12 0.40 0.00 0.09 0.02
-3.2: 0.66 0.25 0.00 0.05 0.01
-3.0: 0.54 0.19 0.00 0.05 0.01
-2.8: 0.09 0.03 0.00 0.01 0.00
-2.6: 0.04 0.01 0.00 0.01 0.01
-2.4: 0.42 0.08 0.00 0.12 0.05
-2.2: 0.20 0.04 0.00 0.05 0.02
-2.0: 0.17 0.00 0.00 0.14 0.00
-1.8: 0.99 0.03 0.01 0.84 0.00
-1.6: 1.18 0.03 0.00 1.03 0.00
-1.4: 1.50 0.04 0.00 1.30 0.00
-1.2: 1.25 0.04 0.00 1.06 0.01
-1.0: 2.23 0.08 0.01 1.90 0.01
-0.8: 1.95 0.09 0.01 1.59 0.02
-0.6: 1.70 0.11 0.01 1.31 0.03
-0.4: 1.38 0.10 0.01 1.03 0.03
-0.2: 0.67 0.05 0.00 0.50 0.01
0.0: 0.30 0.03 0.00 0.23 0.00
0.2: 0.01 0.00 0.00 0.01 0.00
1.2: 0.01 0.00 0.00 0.00 0.00
1.4: 0.17 0.02 0.00 0.01 0.05
1.6: 0.33 0.05 0.00 0.02 0.11
1.8: 0.57 0.10 0.00 0.03 0.18
2.0: 0.24 0.04 0.00 0.01 0.08
2.2: 0.01 0.00 0.00 0.00 0.00
2.6: 0.01 0.00 0.00 0.00 0.00
2.8: 0.02 0.00 0.00 0.00 0.00
3.0: 0.05 0.00 0.01 0.00 0.00
3.2: 0.09 0.01 0.02 0.01 0.00
3.4: 0.15 0.01 0.03 0.01 0.00
3.6: 0.17 0.02 0.03 0.01 0.00
3.8: 0.20 0.02 0.03 0.02 0.00
4.0: 0.27 0.03 0.04 0.02 0.00
4.2: 0.32 0.03 0.05 0.02 0.00
4.4: 0.23 0.02 0.04 0.01 0.00
4.6: 0.28 0.02 0.04 0.01 0.00
4.8: 0.27 0.02 0.04 0.01 0.00
5.0: 0.30 0.01 0.03 0.01 0.00
5.2: 0.46 0.02 0.05 0.01 0.01
5.4: 0.44 0.02 0.04 0.01 0.00
5.6: 0.61 0.04 0.05 0.02 0.01
5.8: 0.49 0.03 0.04 0.01 0.01
6.0: 0.61 0.04 0.05 0.02 0.01
6.2: 0.60 0.04 0.03 0.02 0.01
6.4: 0.60 0.04 0.03 0.01 0.01
6.6: 0.66 0.04 0.03 0.02 0.01
6.8: 0.61 0.04 0.02 0.01 0.00
7.0: 0.64 0.04 0.02 0.02 0.00
7.2: 0.66 0.04 0.02 0.02 0.00
7.4: 0.56 0.03 0.01 0.02 0.00
7.6: 0.49 0.03 0.01 0.01 0.00
7.8: 0.57 0.03 0.01 0.02 0.00
8.0: 0.65 0.04 0.02 0.02 0.00
8.2: 0.63 0.03 0.01 0.02 0.00
8.4: 0.64 0.04 0.01 0.02 0.00

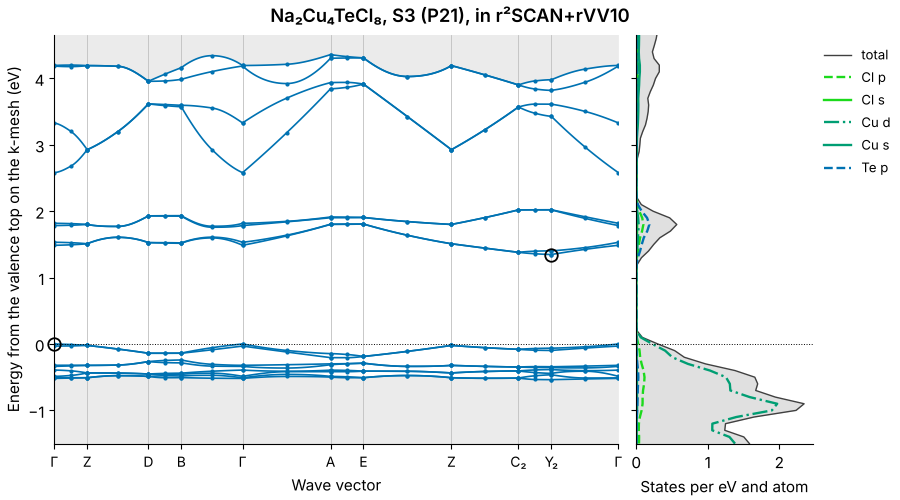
Bands and density of states of S3, in its cell of 30 atoms. The gap is 1.35 eV and indirect. The valence top lies at Γ with most weight on Cu d, and the conduction bottom at Y₂ with most on Te p. Dots are calculated levels and lines join them in order of energy; only 16 bands round the valence top were kept, and any others lie in the grey areas. Rings mark the band edges.

S39, an ordered state, has 30 atoms in the cell that was calculated.
Its relaxation, from the learned potential's structure, with the volume in Å³/atom, the pressure in GPa, the largest force in eV/Å and the energy in meV/atom above the last step's:
22.844 -0.53 0.600 +10.59
22.390 -0.05 0.601 +9.50
22.358 -0.01 0.424 +6.11
22.355 +0.11 0.212 +4.10
22.386 +0.09 0.136 +3.16
22.392 +0.06 0.226 +2.36
22.416 -0.04 0.366 +1.60
22.443 -0.05 0.428 +1.98
22.424 -0.06 0.388 +1.40
22.425 +0.06 0.537 +2.35
22.427 +0.06 0.134 +0.29
22.438 -0.03 0.166 +0.42
22.392 0.00 0.042 +0.02
22.372 +0.07 0.022 0.00
Relaxed:
P1; a 6.799, b 7.190, c 13.745, α 87.9, β 88.4, γ 89.1
Na 0.826 0.531 0.967
Na 0.149 0.953 0.466
Na 0.310 0.016 0.982
Na 0.642 0.490 0.483
Cu 0.556 0.996 0.304
Cu 0.720 0.008 0.790
Cu 0.353 0.401 0.828
Cu 0.277 0.466 0.303
Cu 0.275 0.744 0.792
Cu 0.896 0.763 0.217
Cu 0.153 0.226 0.708
Cu 0.011 0.292 0.216
Te 0.661 0.021 0.615
Te 0.329 0.432 0.128
Cl 0.406 0.229 0.399
Cl 0.596 0.250 0.893
Cl 0.414 0.729 0.368
Cl 0.551 0.773 0.878
Cl 0.979 0.219 0.064
Cl 0.449 0.337 0.649
Cl 0.871 0.738 0.572
Cl 0.643 0.640 0.133
Cl 0.900 0.018 0.309
Cl 0.054 0.511 0.805
Cl 0.931 0.507 0.332
Cl 0.059 0.009 0.824
Cl 0.352 0.816 0.631
Cl 0.106 0.740 0.085
Cl 0.492 0.106 0.151
Cl 0.967 0.239 0.572
Na has 6 or 7 Te/Cl at 2.68–3.67 Å (uncounted ones from 3.66); Cu has 3 or 4 Te/Cl at 2.17–2.65 Å; Te–Cl contacts of 2.54–2.72 Å.
By those neighbours, the Na polyhedra share corners with one another and form sheets; the Cu polyhedra share corners and edges with one another and form sheets. All the bonds between cations and anions together form a three-dimensional network.

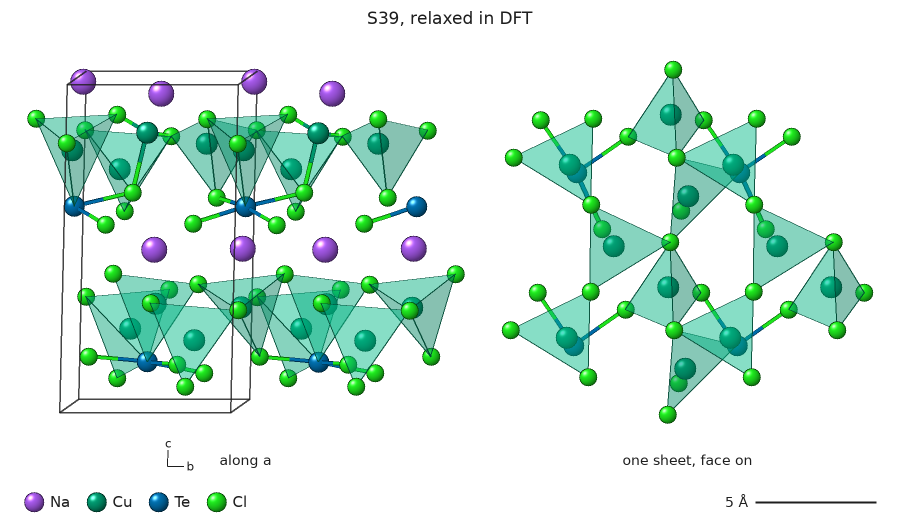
S39, relaxed in DFT, seen along a (left) and as one sheet, face on (right), with its conventional cell outlined. Polyhedra are drawn round Cu where four to nine neighbours enclose it, and the bonds of Na are left out.

Volume 22.37 Å³/atom. Energy +33.3 meV/atom above DFT's lowest, where the learned potential had +4.1 above its own lowest of these.
On the final k-mesh, 4×3×2, the largest force is 0.023 eV/Å.
The gap is 0.69 eV, and the smallest direct one 0.77 eV.
The valence top lies at Γ, and is, by the weights at the k-mesh's own edge, 86% Cu d and 12% Cl p. Its inverse masses along x, y and z are 0.24, 0.28 and 0.03 per electron mass.
The conduction bottom lies at Z, and is, by the weights at the k-mesh's own edge, 36% Te p, 34% Cu d, 21% Cl p and 3% Cu p. Its inverse masses along x, y and z are 0.66, 0.48 and 0.05 per electron mass.
The relaxation and the bands in r²SCAN+rVV10 took 53.68 CPU core-hours.
In our DFT code, on that code's own k-mesh, r²SCAN without rVV10 gives a gap of 0.73 eV and the hybrid with 24.1% exact exchange 2.42 eV. That share is 1/ε∞, with ε∞ = 4.15 from r²SCAN's linear response for S1, since this one's own ε∞ wasn't calculated. Adding the shift gives 2.38 eV.
The bands nearest the valence top, in eV from it:
Γ: -0.34 -0.28 -0.17 0.00 0.80 1.43 1.67 1.81
X: -0.33 -0.31 -0.15 -0.06 0.77 1.48 1.53 2.06
Y: -0.34 -0.28 -0.17 0.00 0.80 1.44 1.66 1.81
Z: -0.33 -0.26 -0.24 -0.08 0.69 1.56 1.59 2.05
R: -0.36 -0.27 -0.24 -0.14 0.86 1.61 1.92 1.96
T: -0.33 -0.27 -0.24 -0.07 0.69 1.56 1.60 2.05
U: -0.37 -0.27 -0.23 -0.13 0.86 1.61 1.92 1.96
V: -0.33 -0.31 -0.15 -0.07 0.77 1.48 1.53 2.06
0.5 of the way from Γ to X: -0.35 -0.29 -0.16 -0.04 0.79 1.45 1.58 1.93
0.5 of the way from Y to Γ: -0.34 -0.28 -0.17 0.00 0.80 1.43 1.67 1.81
0.5 of the way from Γ to Z: -0.34 -0.28 -0.22 -0.04 0.76 1.47 1.68 1.86
0.5 of the way from R to Γ: -0.32 -0.31 -0.21 -0.07 0.78 1.50 1.76 1.87
0.5 of the way from Γ to T: -0.33 -0.28 -0.22 -0.04 0.76 1.47 1.69 1.86
0.5 of the way from U to Γ: -0.33 -0.30 -0.21 -0.07 0.78 1.50 1.76 1.87
0.5 of the way from Γ to V: -0.34 -0.29 -0.16 -0.04 0.79 1.46 1.58 1.93
The density of states per eV and atom, smeared by 0.1 eV, against the energy in eV from the valence top. An orbital's share counts only what lies in the atoms' spheres. Energies with no states are left out. Columns: total, Cl p, Cu s, Cu d, Te p.
-6.8: 0.01 0.00 0.00 0.00 0.00
-6.6: 0.14 0.03 0.01 0.00 0.01
-6.4: 0.32 0.08 0.02 0.01 0.03
-6.2: 0.59 0.15 0.03 0.01 0.05
-6.0: 0.50 0.13 0.03 0.02 0.04
-5.8: 0.77 0.20 0.05 0.03 0.04
-5.6: 0.73 0.20 0.05 0.04 0.03
-5.4: 0.50 0.14 0.03 0.03 0.01
-5.2: 0.58 0.17 0.02 0.04 0.01
-5.0: 0.91 0.28 0.01 0.08 0.01
-4.8: 1.23 0.39 0.01 0.13 0.01
-4.6: 1.33 0.43 0.01 0.15 0.01
-4.4: 1.43 0.47 0.01 0.18 0.01
-4.2: 1.17 0.39 0.00 0.14 0.01
-4.0: 1.15 0.38 0.00 0.13 0.01
-3.8: 1.05 0.36 0.00 0.11 0.01
-3.6: 1.19 0.41 0.00 0.12 0.02
-3.4: 1.24 0.44 0.00 0.12 0.02
-3.2: 0.76 0.28 0.00 0.07 0.01
-3.0: 0.40 0.14 0.00 0.05 0.01
-2.8: 0.31 0.08 0.00 0.07 0.02
-2.6: 0.18 0.02 0.00 0.11 0.01
-2.4: 0.32 0.04 0.00 0.17 0.02
-2.2: 0.50 0.05 0.00 0.31 0.02
-2.0: 0.53 0.03 0.00 0.42 0.00
-1.8: 0.98 0.04 0.01 0.82 0.00
-1.6: 1.25 0.05 0.01 1.05 0.00
-1.4: 1.35 0.05 0.00 1.15 0.00
-1.2: 1.27 0.05 0.00 1.05 0.01
-1.0: 1.64 0.07 0.01 1.36 0.02
-0.8: 1.88 0.09 0.01 1.52 0.02
-0.6: 1.44 0.10 0.01 1.09 0.03
-0.4: 1.36 0.10 0.01 1.02 0.02
-0.2: 0.74 0.06 0.00 0.56 0.01
0.0: 0.24 0.02 0.00 0.18 0.00
0.2: 0.01 0.00 0.00 0.01 0.00
0.6: 0.05 0.01 0.00 0.01 0.01
0.8: 0.25 0.04 0.00 0.05 0.06
1.0: 0.03 0.01 0.00 0.01 0.01
1.4: 0.17 0.03 0.00 0.01 0.05
1.6: 0.32 0.05 0.00 0.03 0.10
1.8: 0.28 0.05 0.00 0.02 0.09
2.0: 0.22 0.04 0.00 0.01 0.07
2.2: 0.02 0.00 0.00 0.00 0.01
2.6: 0.01 0.00 0.00 0.00 0.00
2.8: 0.01 0.00 0.00 0.00 0.00
3.0: 0.04 0.00 0.01 0.00 0.00
3.2: 0.06 0.00 0.01 0.00 0.00
3.4: 0.11 0.01 0.02 0.01 0.00
3.6: 0.15 0.01 0.03 0.01 0.00
3.8: 0.16 0.01 0.03 0.01 0.00
4.0: 0.20 0.02 0.04 0.01 0.00
4.2: 0.31 0.03 0.06 0.02 0.00
4.4: 0.25 0.02 0.05 0.01 0.00
4.6: 0.31 0.02 0.05 0.01 0.00
4.8: 0.33 0.02 0.04 0.01 0.00
5.0: 0.39 0.03 0.05 0.01 0.01
5.2: 0.45 0.03 0.05 0.01 0.01
5.4: 0.45 0.03 0.05 0.01 0.01
5.6: 0.49 0.03 0.04 0.01 0.01
5.8: 0.59 0.04 0.05 0.02 0.01
6.0: 0.54 0.03 0.04 0.02 0.01

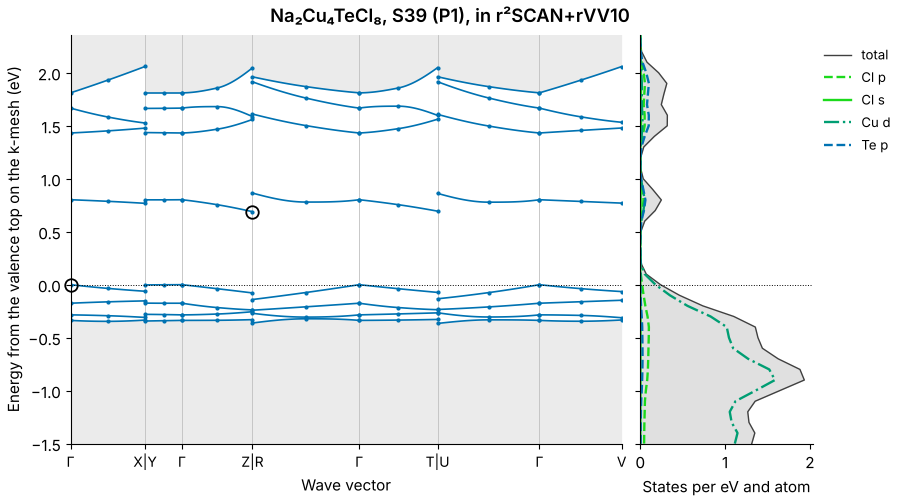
Bands and density of states of S39, in its cell of 30 atoms. The gap is 0.69 eV and indirect. The valence top lies at Γ with most weight on Cu d, and the conduction bottom at Z with most on Te p. Dots are calculated levels and lines join them in order of energy; only 8 bands round the valence top were kept, and any others lie in the grey areas. Rings mark the band edges.

S4, an ordered state, has 30 atoms in the cell that was calculated.
Its relaxation, from the learned potential's structure, with the volume in Å³/atom, the pressure in GPa, the largest force in eV/Å and the energy in meV/atom above the last step's:
22.701 -0.42 0.763 +10.36
22.250 +0.01 0.773 +9.25
22.155 +0.10 0.512 +4.44
22.186 +0.03 0.253 +2.24
22.111 +0.13 0.264 +1.98
22.149 -0.01 0.105 +1.34
22.109 +0.04 0.138 +0.69
22.063 +0.09 0.234 +0.62
22.025 +0.02 0.185 +0.84
22.042 +0.03 0.183 +0.49
22.047 +0.02 0.097 +0.22
22.055 +0.03 0.041 +0.04
22.054 +0.05 0.021 0.00
Relaxed:
P1; a 8.377, b 8.992, c 9.274, α 80.0, β 74.8, γ 83.0
Na 0.999 0.021 0.314
Na 0.773 0.483 0.461
Na 0.397 0.097 0.896
Na 0.995 0.781 0.891
Cu 0.076 0.197 0.631
Cu 0.312 0.425 0.295
Cu 0.478 0.160 0.351
Cu 0.288 0.891 0.583
Cu 0.662 0.746 0.719
Cu 0.611 0.713 0.122
Cu 0.467 0.510 0.808
Cu 0.773 0.381 0.094
Te 0.420 0.784 0.353
Te 0.945 0.303 0.861
Cl 0.045 0.031 0.005
Cl 0.208 0.383 0.906
Cl 0.074 0.329 0.398
Cl 0.905 0.582 0.722
Cl 0.364 0.128 0.609
Cl 0.358 0.075 0.201
Cl 0.008 0.959 0.612
Cl 0.732 0.226 0.321
Cl 0.417 0.512 0.485
Cl 0.705 0.797 0.466
Cl 0.659 0.882 0.907
Cl 0.167 0.731 0.283
Cl 0.866 0.596 0.148
Cl 0.639 0.312 0.749
Cl 0.502 0.489 0.082
Cl 0.347 0.744 0.798
Na has 6 or 7 Cl at 2.70–3.24 Å; Cu has 3 or 4 Te/Cl at 2.18–2.61 Å; Te–Cl contacts of 2.49–2.73 Å.
By those neighbours, the Na polyhedra share corners and edges with one another and form a three-dimensional network; the Cu polyhedra share corners and edges with one another and form a three-dimensional network. All the bonds between cations and anions together form a three-dimensional network.

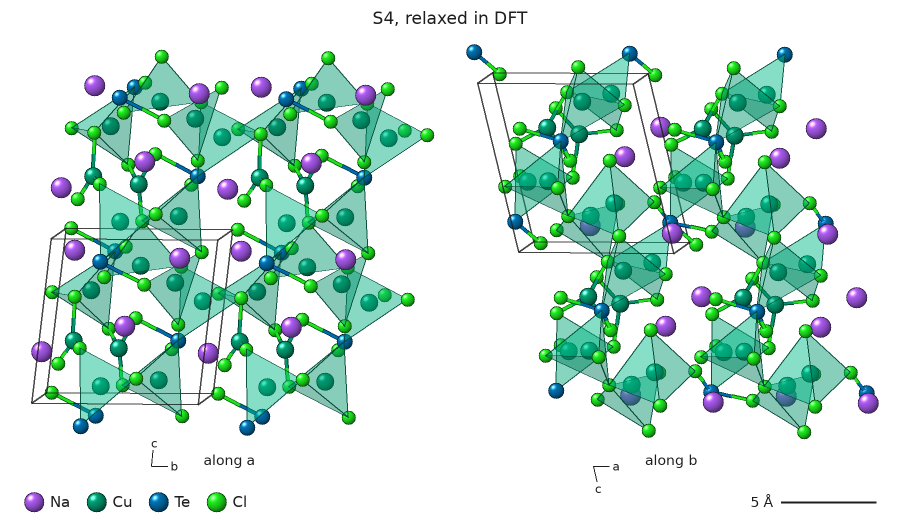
S4, relaxed in DFT, seen along a (left) and along b (right), with its conventional cell outlined. Polyhedra are drawn round Cu where four to nine neighbours enclose it, and the bonds of Na are left out.

Volume 22.05 Å³/atom. Energy +31.1 meV/atom above DFT's lowest, where the learned potential had +1.6 above its own lowest of these.
On the final k-mesh, 3×3×3, the largest force is 0.028 eV/Å.
The gap is 0.91 eV, and the smallest direct one 0.98 eV.
The valence top lies at U, and is, by the weights at the k-mesh's own edge, 84% Cu d and 12% Cl p. Its inverse masses along x, y and z are 0.03, 0.07 and 0.50 per electron mass.
The conduction bottom lies at V, and is, by the weights at the k-mesh's own edge, 44% Te p, 26% Cu d, 21% Cl p and 4% Cl s. Its inverse masses along x, y and z are 1.39, 0.36 and 0.35 per electron mass.
The relaxation and the bands in r²SCAN+rVV10 took 3462 s on 60 CPU cores (Intel(R) Xeon(R) Processor).
In our DFT code, on that code's own k-mesh, r²SCAN without rVV10 gives a gap of 0.92 eV and the hybrid with 21.5% exact exchange 2.48 eV. That share is 1/ε∞, with ε∞ = 4.66 from r²SCAN's linear response for this state. Adding the shift gives 2.48 eV.
The bands nearest the valence top, in eV from it:
Γ: -0.50 -0.44 -0.42 -0.34 -0.27 -0.20 -0.14 -0.08 1.31 1.51 1.70 1.82 2.75 3.86 3.97 4.21
X: -0.51 -0.47 -0.42 -0.31 -0.27 -0.20 -0.14 -0.07 1.23 1.41 1.65 1.80 3.25 3.58 3.97 4.09
Y: -0.47 -0.46 -0.39 -0.33 -0.30 -0.18 -0.18 -0.11 0.98 1.53 1.55 1.76 3.29 3.94 4.06 4.12
Z: -0.46 -0.43 -0.37 -0.32 -0.29 -0.23 -0.15 0.00 1.29 1.54 1.69 1.80 3.44 3.55 4.17 4.26
R: -0.47 -0.45 -0.41 -0.34 -0.29 -0.20 -0.10 0.01 1.00 1.43 1.55 1.67 3.50 3.83 4.02 4.10
T: -0.47 -0.43 -0.36 -0.36 -0.26 -0.18 -0.11 -0.01 1.00 1.44 1.58 1.76 3.49 3.69 3.97 4.17
U: -0.44 -0.41 -0.40 -0.37 -0.28 -0.20 -0.17 0.02 1.19 1.49 1.66 1.84 3.49 3.78 4.00 4.31
V: -0.47 -0.45 -0.39 -0.34 -0.31 -0.17 -0.15 -0.12 0.93 1.42 1.52 1.75 3.38 3.79 4.05 4.29
0.5 of the way from Γ to X: -0.50 -0.47 -0.42 -0.32 -0.27 -0.21 -0.13 -0.08 1.27 1.48 1.66 1.81 2.96 3.79 3.96 4.14
0.5 of the way from Y to Γ: -0.50 -0.45 -0.41 -0.33 -0.28 -0.20 -0.15 -0.09 1.15 1.52 1.63 1.78 3.00 3.89 4.01 4.19
0.5 of the way from Γ to Z: -0.49 -0.43 -0.40 -0.33 -0.28 -0.20 -0.16 -0.04 1.30 1.53 1.69 1.81 3.00 3.82 4.01 4.27
0.5 of the way from R to Γ: -0.49 -0.44 -0.40 -0.33 -0.29 -0.20 -0.13 -0.02 1.11 1.49 1.62 1.76 3.09 3.91 3.96 4.19
0.5 of the way from Γ to T: -0.48 -0.43 -0.39 -0.34 -0.27 -0.18 -0.13 -0.04 1.15 1.53 1.60 1.77 3.07 3.86 3.93 4.20
0.5 of the way from U to Γ: -0.49 -0.42 -0.41 -0.34 -0.28 -0.22 -0.14 -0.03 1.25 1.51 1.66 1.83 3.09 3.89 4.06 4.14
0.5 of the way from Γ to V: -0.49 -0.46 -0.41 -0.31 -0.30 -0.20 -0.16 -0.08 1.10 1.48 1.60 1.78 3.08 3.81 4.02 4.25
The density of states per eV and atom, smeared by 0.1 eV, against the energy in eV from the valence top. An orbital's share counts only what lies in the atoms' spheres. Energies with no states are left out. Columns: total, Cl p, Cu s, Cu d, Te p.
-6.4: 0.13 0.03 0.01 0.00 0.01
-6.2: 0.61 0.14 0.03 0.01 0.06
-6.0: 0.67 0.16 0.04 0.02 0.07
-5.8: 0.63 0.14 0.04 0.02 0.06
-5.6: 0.54 0.13 0.04 0.03 0.04
-5.4: 0.47 0.13 0.03 0.03 0.01
-5.2: 0.60 0.17 0.03 0.03 0.01
-5.0: 0.65 0.19 0.02 0.04 0.01
-4.8: 0.92 0.28 0.01 0.08 0.01
-4.6: 1.12 0.35 0.01 0.12 0.02
-4.4: 1.16 0.36 0.01 0.14 0.02
-4.2: 1.35 0.42 0.01 0.19 0.02
-4.0: 1.33 0.42 0.01 0.20 0.02
-3.8: 1.14 0.37 0.00 0.16 0.01
-3.6: 1.12 0.38 0.00 0.12 0.01
-3.4: 1.00 0.35 0.00 0.10 0.01
-3.2: 1.07 0.38 0.00 0.10 0.01
-3.0: 1.16 0.42 0.01 0.11 0.01
-2.8: 0.92 0.33 0.01 0.08 0.02
-2.6: 0.11 0.04 0.00 0.01 0.00
-2.0: 0.04 0.00 0.00 0.03 0.00
-1.8: 0.73 0.02 0.01 0.61 0.01
-1.6: 1.91 0.05 0.01 1.63 0.01
-1.4: 1.80 0.05 0.01 1.54 0.00
-1.2: 1.57 0.07 0.01 1.31 0.01
-1.0: 1.79 0.09 0.01 1.48 0.01
-0.8: 1.69 0.09 0.01 1.37 0.01
-0.6: 1.21 0.09 0.01 0.93 0.01
-0.4: 1.29 0.10 0.01 0.96 0.02
-0.2: 0.91 0.08 0.01 0.66 0.01
0.0: 0.37 0.04 0.00 0.27 0.00
0.2: 0.02 0.00 0.00 0.01 0.00
0.8: 0.01 0.00 0.00 0.00 0.00
1.0: 0.15 0.02 0.00 0.02 0.04
1.2: 0.15 0.02 0.00 0.02 0.04
1.4: 0.28 0.05 0.00 0.03 0.08
1.6: 0.42 0.07 0.00 0.04 0.13
1.8: 0.30 0.05 0.00 0.03 0.09
2.0: 0.03 0.00 0.00 0.00 0.01
2.8: 0.01 0.00 0.00 0.00 0.00
3.0: 0.03 0.00 0.01 0.00 0.00
3.2: 0.12 0.01 0.02 0.01 0.00
3.4: 0.13 0.01 0.02 0.01 0.00
3.6: 0.10 0.01 0.02 0.01 0.00
3.8: 0.25 0.02 0.05 0.01 0.00
4.0: 0.37 0.03 0.08 0.02 0.00
4.2: 0.27 0.02 0.07 0.01 0.00
4.4: 0.05 0.00 0.01 0.00 0.00
4.6: 0.07 0.00 0.01 0.00 0.00
4.8: 0.27 0.01 0.04 0.01 0.00
5.0: 0.26 0.01 0.03 0.01 0.00
5.2: 0.24 0.01 0.02 0.01 0.00
5.4: 0.38 0.02 0.03 0.01 0.01
5.6: 0.44 0.02 0.03 0.01 0.01
5.8: 0.57 0.03 0.04 0.02 0.01
6.0: 0.57 0.03 0.03 0.02 0.00
6.2: 0.68 0.04 0.04 0.02 0.01
6.4: 0.61 0.04 0.03 0.02 0.01
6.6: 0.54 0.03 0.03 0.02 0.01
6.8: 0.56 0.04 0.03 0.02 0.01
7.0: 0.59 0.04 0.03 0.02 0.01
7.2: 0.56 0.03 0.03 0.02 0.01
7.4: 0.57 0.03 0.02 0.02 0.01
7.6: 0.53 0.03 0.02 0.01 0.00
7.8: 0.57 0.03 0.02 0.01 0.00
8.0: 0.68 0.04 0.02 0.02 0.01
8.2: 0.68 0.04 0.02 0.02 0.01
8.4: 0.65 0.04 0.02 0.02 0.01
8.6: 0.67 0.04 0.01 0.02 0.01

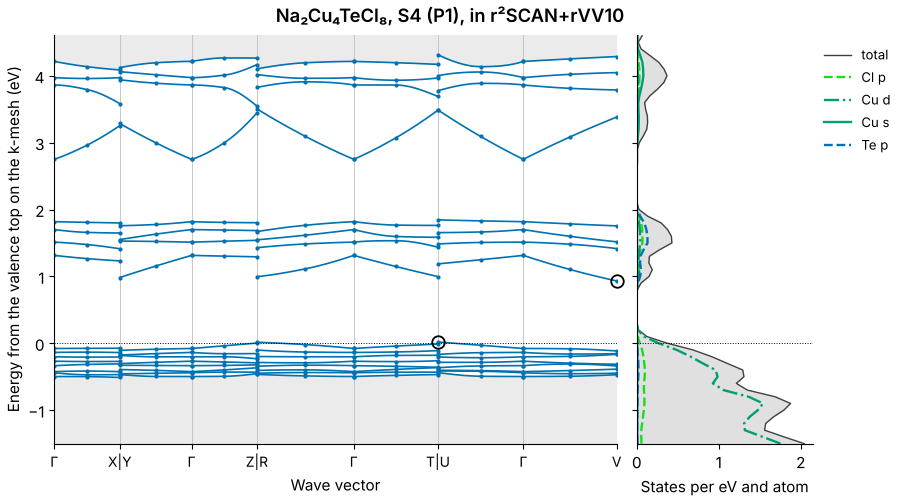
Bands and density of states of S4, in its cell of 30 atoms. The gap is 0.91 eV and indirect. The valence top lies at U with most weight on Cu d, and the conduction bottom at V with most on Te p. Dots are calculated levels and lines join them in order of energy; only 16 bands round the valence top were kept, and any others lie in the grey areas. Rings mark the band edges.

S5, an ordered state, has 30 atoms in the cell that was calculated.
Its relaxation, from the learned potential's structure, with the volume in Å³/atom, the pressure in GPa, the largest force in eV/Å and the energy in meV/atom above the last step's:
22.805 -0.57 0.572 +11.84
22.805 -0.57 0.572 +11.84
22.352 -0.12 0.579 +10.35
22.206 +0.03 0.334 +5.61
22.120 +0.08 0.286 +3.08
22.105 +0.06 0.164 +1.56
22.130 +0.03 0.190 +1.50
22.163 0.00 0.214 +1.31
22.083 +0.01 0.209 +1.06
22.067 -0.01 0.150 +0.48
22.101 +0.03 0.252 +1.05
22.094 +0.02 0.072 +0.15
22.093 -0.07 0.105 +0.25
22.053 +0.01 0.016 0.00
Relaxed:
P1; a 6.797, b 7.113, c 13.710, α 91.3, β 91.3, γ 92.9
Na 0.741 0.753 0.742
Na 0.258 0.241 0.239
Na 0.232 0.653 0.003
Na 0.754 0.332 0.500
Cu 0.361 0.669 0.417
Cu 0.264 0.613 0.599
Cu 0.742 0.365 0.100
Cu 0.643 0.319 0.921
Cu 0.128 0.932 0.470
Cu 0.963 0.150 0.982
Cu 0.200 0.371 0.762
Cu 0.814 0.638 0.273
Te 0.734 0.944 0.212
Te 0.245 0.044 0.713
Cl 0.416 0.924 0.310
Cl 0.988 0.514 0.655
Cl 0.015 0.489 0.161
Cl 0.573 0.059 0.817
Cl 0.561 0.667 0.558
Cl 0.441 0.300 0.055
Cl 0.025 0.637 0.412
Cl 0.372 0.141 0.539
Cl 0.967 0.408 0.897
Cl 0.594 0.806 0.054
Cl 0.065 0.983 0.106
Cl 0.055 0.907 0.862
Cl 0.913 0.011 0.612
Cl 0.956 0.128 0.362
Cl 0.454 0.546 0.835
Cl 0.552 0.452 0.328
Na has 6 or 7 Cl at 2.69–3.06 Å; Cu has 2 to 4 Te/Cl at 2.13–2.53 Å; Te–Cl contacts of 2.50–2.78 Å.
By those neighbours, the Na polyhedra share corners and edges with one another and form a three-dimensional network; the Cu polyhedra share corners with one another and form sheets. All the bonds between cations and anions together form a three-dimensional network.

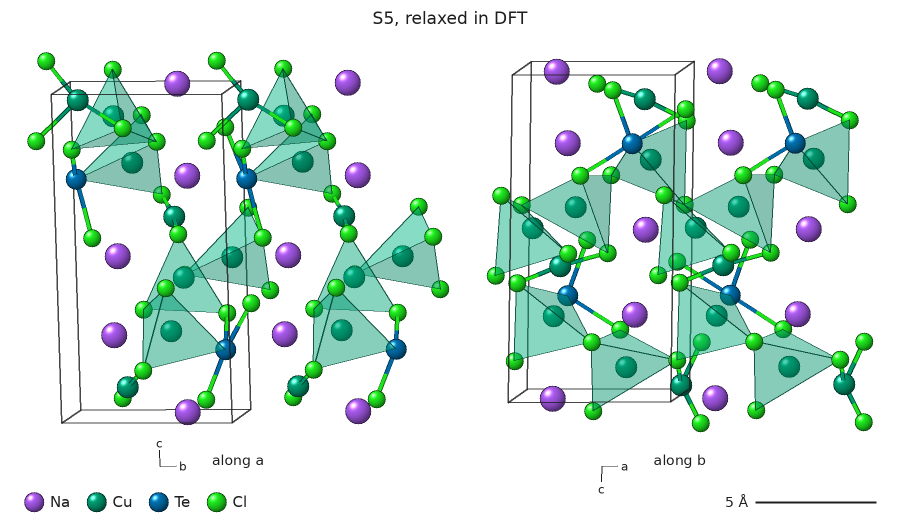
S5, relaxed in DFT, seen along a (left) and along b (right), with its conventional cell outlined. Polyhedra are drawn round Cu where four to nine neighbours enclose it, and the bonds of Na are left out.

Volume 22.05 Å³/atom. Energy +33.3 meV/atom above DFT's lowest, where the learned potential had +1.9 above its own lowest of these.
On the final k-mesh, 4×3×2, the largest force is 0.018 eV/Å.
The gap is 1.36 eV, and the smallest direct one 1.39 eV.
The valence top lies at Γ, and is, by the weights at the k-mesh's own edge, 87% Cu d and 12% Cl p. Its inverse masses along x, y and z are 0.09, 0.17 and 0.01 per electron mass.
The conduction bottom lies at Z, and is, by the weights at the k-mesh's own edge, 53% Te p, 24% Cl p, 14% Cu d and 5% Cl s. Its inverse masses along x, y and z are 0.47, 0.33 and 0.39 per electron mass.
The relaxation and the bands in r²SCAN+rVV10 took 176.63 CPU core-hours.
In our DFT code, on that code's own k-mesh, r²SCAN without rVV10 gives a gap of 1.40 eV and the hybrid with 24.1% exact exchange 3.33 eV. That share is 1/ε∞, with ε∞ = 4.15 from r²SCAN's linear response for S1, since this one's own ε∞ wasn't calculated. Adding the shift gives 3.28 eV.
The bands nearest the valence top, in eV from it:
Γ: -0.35 -0.26 -0.17 0.00 1.45 1.68 1.73 1.87
X: -0.35 -0.23 -0.17 0.00 1.51 1.61 1.72 1.84
Y: -0.39 -0.34 -0.14 -0.06 1.51 1.67 1.80 1.90
Z: -0.38 -0.31 -0.23 -0.04 1.36 1.58 1.96 2.00
R_2: -0.40 -0.33 -0.28 -0.03 1.46 1.63 1.95 1.98
T_2: -0.40 -0.33 -0.29 -0.03 1.46 1.63 1.94 1.98
U_2: -0.36 -0.30 -0.24 -0.04 1.39 1.56 1.95 2.00
V_2: -0.40 -0.27 -0.21 -0.06 1.57 1.61 1.80 1.90
0.5 of the way from Γ to X: -0.35 -0.24 -0.17 0.00 1.48 1.64 1.73 1.85
0.5 of the way from Y to Γ: -0.38 -0.30 -0.15 -0.03 1.48 1.68 1.77 1.88
0.5 of the way from Γ to Z: -0.35 -0.28 -0.22 -0.02 1.43 1.60 1.85 1.91
0.5 of the way from R_2 to Γ: -0.39 -0.27 -0.24 -0.04 1.50 1.62 1.84 1.90
0.5 of the way from Γ to T_2: -0.38 -0.27 -0.24 -0.04 1.47 1.64 1.85 1.90
0.5 of the way from U_2 to Γ: -0.38 -0.27 -0.21 -0.02 1.45 1.58 1.85 1.91
0.5 of the way from Γ to V_2: -0.38 -0.28 -0.16 -0.03 1.51 1.64 1.77 1.88
The density of states per eV and atom, smeared by 0.1 eV, against the energy in eV from the valence top. An orbital's share counts only what lies in the atoms' spheres. Energies with no states are left out. Columns: total, Cl p, Cu s, Cu d, Te p.
-6.6: 0.09 0.02 0.01 0.00 0.01
-6.4: 0.45 0.12 0.04 0.01 0.02
-6.2: 0.40 0.10 0.03 0.01 0.03
-6.0: 0.71 0.18 0.03 0.03 0.07
-5.8: 0.84 0.22 0.04 0.05 0.06
-5.6: 0.60 0.16 0.03 0.04 0.02
-5.4: 0.61 0.17 0.04 0.04 0.02
-5.2: 0.49 0.15 0.02 0.03 0.01
-5.0: 0.77 0.23 0.01 0.06 0.01
-4.8: 0.87 0.27 0.01 0.07 0.01
-4.6: 1.08 0.35 0.01 0.10 0.01
-4.4: 1.31 0.43 0.01 0.13 0.01
-4.2: 1.25 0.42 0.00 0.12 0.01
-4.0: 1.11 0.37 0.00 0.12 0.01
-3.8: 1.16 0.39 0.00 0.14 0.01
-3.6: 1.05 0.36 0.00 0.12 0.01
-3.4: 0.97 0.34 0.00 0.10 0.01
-3.2: 0.96 0.35 0.00 0.08 0.01
-3.0: 0.78 0.29 0.00 0.06 0.01
-2.8: 0.44 0.16 0.00 0.04 0.01
-2.6: 0.21 0.05 0.00 0.05 0.02
-2.4: 0.52 0.09 0.01 0.17 0.05
-2.2: 0.30 0.02 0.01 0.20 0.01
-2.0: 0.29 0.01 0.00 0.23 0.00
-1.8: 0.77 0.02 0.00 0.65 0.00
-1.6: 1.55 0.04 0.01 1.33 0.00
-1.4: 2.17 0.06 0.01 1.87 0.00
-1.2: 1.96 0.07 0.01 1.66 0.01
-1.0: 1.64 0.07 0.01 1.36 0.01
-0.8: 1.37 0.08 0.01 1.10 0.01
-0.6: 1.38 0.10 0.01 1.04 0.03
-0.4: 1.03 0.08 0.01 0.75 0.03
-0.2: 0.55 0.05 0.01 0.39 0.01
0.0: 0.28 0.03 0.00 0.21 0.00
0.2: 0.02 0.00 0.00 0.01 0.00
1.2: 0.01 0.00 0.00 0.00 0.00
1.4: 0.23 0.04 0.00 0.02 0.07
1.6: 0.39 0.06 0.00 0.03 0.12
1.8: 0.38 0.06 0.00 0.02 0.12
2.0: 0.31 0.05 0.00 0.02 0.10
2.2: 0.01 0.00 0.00 0.00 0.00
2.4: 0.01 0.00 0.00 0.00 0.00
2.6: 0.05 0.01 0.01 0.01 0.00
2.8: 0.23 0.03 0.03 0.04 0.01
3.0: 0.09 0.01 0.01 0.01 0.00
3.2: 0.17 0.02 0.03 0.02 0.00
3.4: 0.12 0.01 0.02 0.01 0.00
3.6: 0.03 0.00 0.00 0.00 0.00
3.8: 0.12 0.01 0.02 0.01 0.00
4.0: 0.21 0.02 0.03 0.01 0.00
4.2: 0.24 0.02 0.03 0.01 0.00
4.4: 0.17 0.01 0.02 0.01 0.00
4.6: 0.29 0.02 0.04 0.01 0.00
4.8: 0.28 0.02 0.04 0.01 0.00
5.0: 0.31 0.02 0.05 0.01 0.00
5.2: 0.39 0.02 0.05 0.01 0.00
5.4: 0.41 0.03 0.05 0.01 0.00
5.6: 0.49 0.03 0.04 0.01 0.01
5.8: 0.48 0.03 0.03 0.01 0.00
6.0: 0.58 0.03 0.03 0.02 0.01

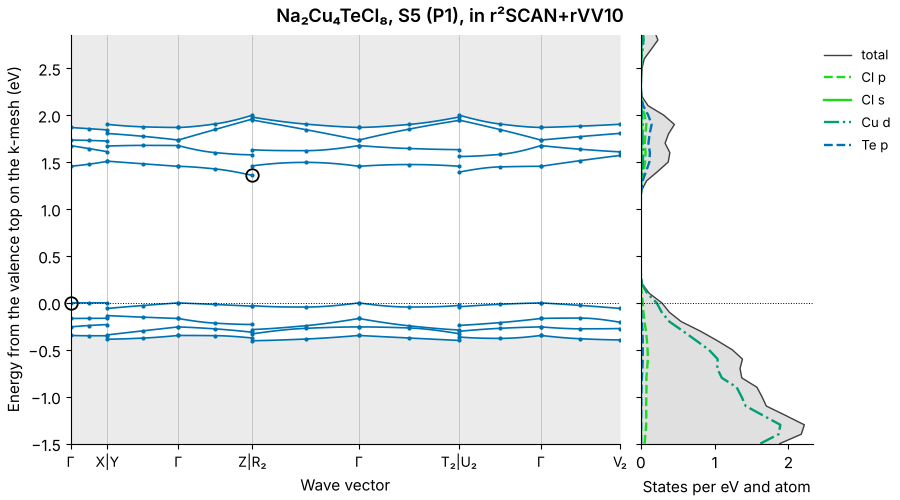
Bands and density of states of S5, in its cell of 30 atoms. The gap is 1.36 eV and indirect. The valence top lies at Γ with most weight on Cu d, and the conduction bottom at Z with most on Te p. Dots are calculated levels and lines join them in order of energy; only 8 bands round the valence top were kept, and any others lie in the grey areas. Rings mark the band edges.

S533, an ordered state, has 45 atoms in the cell that was calculated.
Its relaxation, from the learned potential's structure, with the volume in Å³/atom, the pressure in GPa, the largest force in eV/Å and the energy in meV/atom above the last step's:
22.318 -0.51 0.505 +18.05
21.875 -0.06 0.507 +16.99
21.844 0.00 0.394 +13.80
21.842 -0.01 0.281 +11.59
21.825 0.00 0.221 +10.47
21.825 +0.04 0.223 +10.47
21.392 +0.55 0.231 +11.02
21.783 +0.03 0.110 +9.23
21.714 +0.08 0.065 +8.99
21.728 +0.07 0.120 +8.96
21.746 +0.03 0.071 +8.77
21.746 -0.03 0.090 +8.57
21.738 -0.02 0.148 +8.43
21.741 -0.04 0.162 +8.47
21.736 +0.01 0.085 +8.15
21.702 +0.07 0.155 +7.88
21.700 +0.06 0.255 +7.48
21.685 +0.04 0.333 +6.69
21.672 +0.13 0.330 +6.50
21.721 +0.03 0.321 +5.71
21.741 +0.07 0.204 +4.43
21.752 +0.05 0.238 +3.78
21.752 +0.07 0.238 +3.78
22.189 -0.46 0.237 +4.23
21.763 +0.03 0.182 +2.57
21.749 +0.08 0.128 +1.39
21.781 +0.02 0.143 +0.51
21.778 +0.01 0.173 +0.36
21.774 +0.02 0.074 +0.15
21.763 +0.03 0.113 +0.08
21.752 +0.08 0.045 +0.05
21.764 +0.04 0.047 +0.02
21.765 +0.05 0.026 0.00
Relaxed:
P1; a 8.866, b 11.128, c 11.362, α 72.0, β 67.1, γ 86.8
Na 0.064 0.729 0.457
Na 0.474 0.832 0.132
Na 0.401 0.078 0.786
Na 0.807 0.145 0.485
Na 0.720 0.395 0.125
Na 0.119 0.502 0.801
Cu 0.662 0.727 0.830
Cu 0.687 0.816 0.428
Cu 0.114 0.886 0.680
Cu 0.962 0.853 0.079
Cu 0.002 0.050 0.149
Cu 0.016 0.151 0.760
Cu 0.234 0.238 0.106
Cu 0.315 0.194 0.425
Cu 0.328 0.402 0.496
Cu 0.343 0.483 0.092
Cu 0.772 0.556 0.356
Cu 0.613 0.520 0.765
Te 0.400 0.844 0.548
Te 0.732 0.175 0.880
Te 0.060 0.522 0.220
Cl 0.719 0.762 0.234
Cl 0.100 0.949 0.863
Cl 0.658 0.950 0.868
Cl 0.331 0.928 0.340
Cl 0.934 0.731 0.718
Cl 0.324 0.618 0.544
Cl 0.148 0.756 0.182
Cl 0.553 0.615 0.058
Cl 0.065 0.094 0.564
Cl 0.410 0.280 0.204
Cl 0.980 0.288 0.224
Cl 0.664 0.267 0.673
Cl 0.274 0.062 0.049
Cl 0.440 0.760 0.781
Cl 0.489 0.086 0.521
Cl 0.901 0.947 0.384
Cl 0.359 0.428 0.905
Cl 0.748 0.614 0.543
Cl 0.104 0.444 0.452
Cl 0.984 0.597 0.013
Cl 0.597 0.404 0.382
Cl 0.777 0.107 0.115
Cl 0.795 0.415 0.858
Cl 0.224 0.287 0.722
Na has 5 to 7 Cl at 2.70–3.25 Å; Cu has 3 or 4 Te/Cl at 2.20–2.64 Å; Te–Cl contacts of 2.55–2.75 Å.
By those neighbours, the Na polyhedra share corners and edges with one another and form sheets; the Cu polyhedra share corners and edges with one another and form a three-dimensional network. All the bonds between cations and anions together form a three-dimensional network.

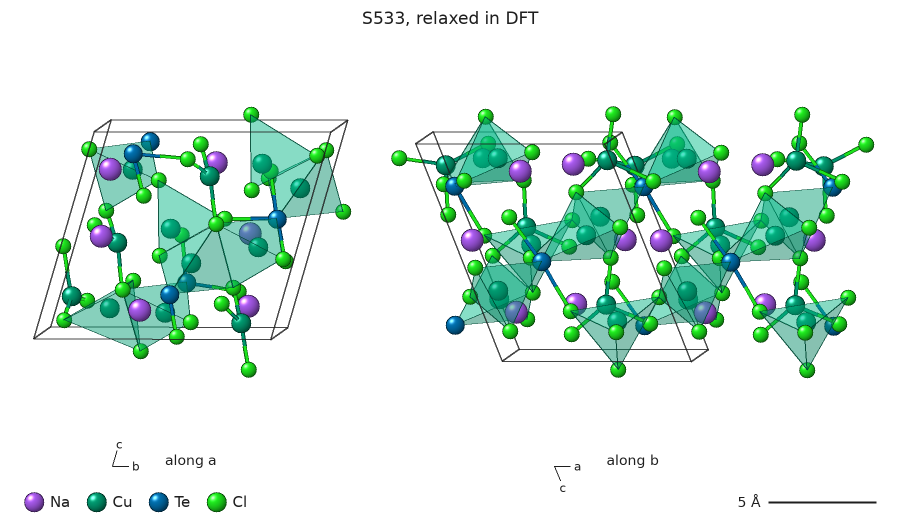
S533, relaxed in DFT, seen along a (left) and along b (right), with its conventional cell outlined. Polyhedra are drawn round Cu where four to nine neighbours enclose it, and the bonds of Na are left out.

Volume 21.77 Å³/atom. Energy +34.7 meV/atom above DFT's lowest, where the learned potential had +11.2 above its own lowest of these.
On the final k-mesh, 3×3×2, the largest force is 0.026 eV/Å.
The gap is 1.12 eV, and the smallest direct one 1.14 eV.
The valence top lies at k = (0.000, 0.000, 0.000) in the calculated cell's axes, and is, by the weights at the k-mesh's own edge, 87% Cu d and 11% Cl p. Its inverse masses along x, y and z are 0.13, 0.21 and 0.09 per electron mass.
The conduction bottom lies at k = (0.000, 0.333, 0.500) in the calculated cell's axes, and is, by the weights at the k-mesh's own edge, 49% Te p, 22% Cl p, 20% Cu d and 5% Cl s. Its inverse masses along x, y and z are 0.69, 0.42 and 0.25 per electron mass.
The relaxation and the bands in r²SCAN+rVV10 took 181.87 CPU core-hours.
In our DFT code, on that code's own k-mesh, r²SCAN without rVV10 gives a gap of 1.11 eV and the hybrid with 24.1% exact exchange 2.94 eV. That share is 1/ε∞, with ε∞ = 4.15 from r²SCAN's linear response for S1, since this one's own ε∞ wasn't calculated. Adding the shift gives 2.95 eV.
The density of states per eV and atom, smeared by 0.1 eV, against the energy in eV from the valence top. An orbital's share counts only what lies in the atoms' spheres. Energies with no states are left out. Columns: total, Cl p, Cu d, Te p.
-6.6: 0.03 0.01 0.00 0.00
-6.4: 0.44 0.11 0.01 0.04
-6.2: 0.60 0.14 0.02 0.05
-6.0: 0.65 0.16 0.02 0.06
-5.8: 0.52 0.13 0.02 0.04
-5.6: 0.39 0.10 0.02 0.02
-5.4: 0.46 0.13 0.02 0.01
-5.2: 0.60 0.18 0.03 0.01
-5.0: 0.82 0.25 0.06 0.01
-4.8: 1.13 0.35 0.10 0.01
-4.6: 1.21 0.39 0.13 0.01
-4.4: 1.12 0.36 0.13 0.01
-4.2: 1.18 0.38 0.14 0.02
-4.0: 1.25 0.41 0.15 0.02
-3.8: 1.26 0.42 0.15 0.02
-3.6: 1.14 0.40 0.11 0.01
-3.4: 1.00 0.36 0.08 0.01
-3.2: 1.07 0.40 0.09 0.01
-3.0: 0.91 0.33 0.08 0.01
-2.8: 0.60 0.21 0.06 0.01
-2.6: 0.06 0.02 0.01 0.00
-2.4: 0.13 0.02 0.04 0.02
-2.2: 0.09 0.01 0.03 0.01
-2.0: 0.01 0.00 0.01 0.00
-1.8: 0.32 0.01 0.26 0.00
-1.6: 1.47 0.04 1.26 0.01
-1.4: 1.99 0.06 1.70 0.01
-1.2: 1.50 0.05 1.26 0.00
-1.0: 1.72 0.06 1.45 0.01
-0.8: 1.69 0.07 1.41 0.01
-0.6: 1.45 0.08 1.16 0.01
-0.4: 1.47 0.10 1.13 0.02
-0.2: 1.16 0.09 0.85 0.02
0.0: 0.54 0.05 0.40 0.01
0.2: 0.03 0.00 0.02 0.00
1.0: 0.05 0.01 0.01 0.02
1.2: 0.23 0.03 0.03 0.07
1.4: 0.28 0.04 0.03 0.09
1.6: 0.18 0.03 0.02 0.06
1.8: 0.37 0.06 0.03 0.12
2.0: 0.21 0.04 0.01 0.07
2.2: 0.01 0.00 0.00 0.00
2.6: 0.01 0.00 0.00 0.00
2.8: 0.01 0.00 0.00 0.00
3.0: 0.05 0.00 0.00 0.00
3.2: 0.12 0.01 0.01 0.00
3.4: 0.16 0.01 0.01 0.00
3.6: 0.21 0.02 0.02 0.00
3.8: 0.13 0.01 0.01 0.00
4.0: 0.19 0.02 0.01 0.00
4.2: 0.18 0.02 0.01 0.00
4.4: 0.16 0.01 0.01 0.00
4.6: 0.18 0.01 0.01 0.00
4.8: 0.26 0.02 0.01 0.00
5.0: 0.39 0.02 0.01 0.00
5.2: 0.40 0.02 0.01 0.00
5.4: 0.44 0.02 0.01 0.00
5.6: 0.44 0.02 0.01 0.00
5.8: 0.52 0.03 0.02 0.00
6.0: 0.52 0.03 0.02 0.00

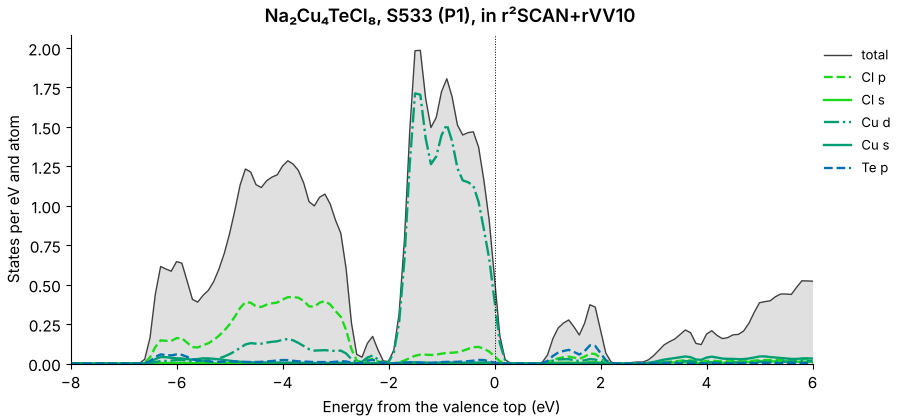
Density of states of S533, smeared by 0.1 eV. The gap on the k-mesh is 1.12 eV. The valence top has most weight on Cu d, and the conduction bottom on Te p. No bands along a path were calculated for this cell of 45 atoms.

S6, an ordered state, has 30 atoms in the cell that was calculated.
Its relaxation, from the learned potential's structure, with the volume in Å³/atom, the pressure in GPa, the largest force in eV/Å and the energy in meV/atom above the last step's:
22.510 -0.53 0.496 +8.93
22.062 -0.07 0.501 +7.88
22.034 +0.19 0.158 +1.20
22.051 +0.17 0.193 +0.98
22.039 +0.14 0.153 +0.73
22.120 -0.05 0.158 +0.51
22.104 +0.02 0.436 +1.12
22.078 +0.06 0.343 +1.02
22.062 +0.10 0.151 +0.33
22.101 +0.01 0.106 +0.17
22.085 +0.06 0.081 +0.10
22.088 +0.04 0.027 0.00
Relaxed:
P1; a 6.869, b 6.871, c 14.352, α 90.1, β 90.1, γ 102.0
Na 0.603 0.149 0.367
Na 0.142 0.610 0.867
Na 0.579 0.635 0.627
Na 0.628 0.586 0.126
Cu 0.995 0.150 0.239
Cu 0.143 0.002 0.739
Cu 0.281 0.913 0.097
Cu 0.906 0.289 0.596
Cu 0.606 0.979 0.871
Cu 0.972 0.614 0.371
Cu 0.053 0.110 0.001
Cu 0.104 0.060 0.501
Te 0.323 0.617 0.385
Te 0.610 0.331 0.885
Cl 0.904 0.936 0.379
Cl 0.929 0.911 0.879
Cl 0.386 0.927 0.502
Cl 0.920 0.393 0.002
Cl 0.399 0.838 0.749
Cl 0.830 0.406 0.249
Cl 0.955 0.906 0.133
Cl 0.898 0.963 0.633
Cl 0.381 0.252 0.040
Cl 0.243 0.389 0.540
Cl 0.442 0.766 0.990
Cl 0.758 0.450 0.489
Cl 0.297 0.315 0.781
Cl 0.307 0.304 0.282
Cl 0.440 0.844 0.234
Cl 0.837 0.448 0.734
Na has 6 Cl at 2.69–3.17 Å; Cu has 4 Te/Cl at 2.24–2.49 Å; Te–Cl contacts of 2.60–2.71 Å.
By those neighbours, the Na polyhedra share corners with one another and form a three-dimensional network; the Cu polyhedra share corners and edges with one another and form a three-dimensional network. All the bonds between cations and anions together form a three-dimensional network.

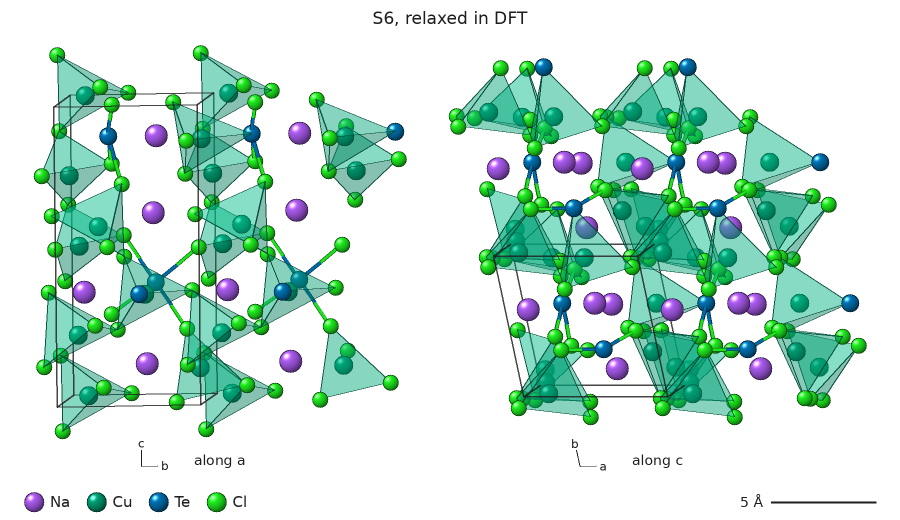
S6, relaxed in DFT, seen along a (left) and along c (right), with its conventional cell outlined. Polyhedra are drawn round Cu, and the bonds of Na are left out.

Volume 22.09 Å³/atom. Energy +33.9 meV/atom above DFT's lowest, where the learned potential had +2.4 above its own lowest of these.
On the final k-mesh, 4×4×2, the largest force is 0.028 eV/Å.
The gap is 1.02 eV, and the smallest direct one 1.05 eV.
The valence top lies at Γ, and is, by the weights at the k-mesh's own edge, 86% Cu d and 12% Cl p. Its inverse masses along x, y and z are 0.06, 0.04 and 0.27 per electron mass.
The conduction bottom lies at T_2, and is, by the weights at the k-mesh's own edge, 50% Te p, 22% Cu d, 22% Cl p and 4% Cl s. Its inverse masses along x, y and z are 0.18, 0.20 and 1.19 per electron mass.
The relaxation and the bands in r²SCAN+rVV10 took 3274 s on 60 CPU cores (Intel(R) Xeon(R) Processor).
In our DFT code, on that code's own k-mesh, r²SCAN without rVV10 gives a gap of 1.04 eV and the hybrid with 21.5% exact exchange 2.62 eV. That share is 1/ε∞, with ε∞ = 4.66 from r²SCAN's linear response for S4, since this one's own ε∞ wasn't calculated. Adding the shift gives 2.59 eV.
The bands nearest the valence top, in eV from it:
Γ: -0.34 -0.32 -0.20 -0.20 -0.16 -0.07 -0.01 0.00 1.05 1.29 1.57 1.60 2.75 3.73 4.25 4.98
X: -0.36 -0.36 -0.19 -0.19 -0.12 -0.12 -0.01 -0.01 1.17 1.17 1.59 1.59 3.15 3.16 4.73 4.73
Y: -0.39 -0.31 -0.25 -0.21 -0.16 -0.13 -0.05 0.00 1.10 1.28 1.63 1.80 3.81 4.19 4.39 4.61
Z: -0.40 -0.31 -0.25 -0.21 -0.16 -0.13 -0.05 0.00 1.10 1.28 1.63 1.80 3.81 4.18 4.39 4.61
R_2: -0.39 -0.38 -0.28 -0.28 -0.17 -0.17 -0.07 -0.07 1.19 1.19 1.80 1.80 4.40 4.41 4.67 4.67
T_2: -0.35 -0.34 -0.32 -0.28 -0.18 -0.18 -0.07 -0.07 1.02 1.34 1.78 1.82 4.27 4.47 4.51 4.92
U_2: -0.39 -0.34 -0.26 -0.21 -0.14 -0.14 -0.08 0.00 1.06 1.33 1.63 1.81 3.92 4.21 4.25 4.60
V_2: -0.39 -0.34 -0.26 -0.21 -0.14 -0.14 -0.09 0.00 1.06 1.33 1.63 1.80 3.92 4.21 4.25 4.60
0.5 of the way from Γ to X: -0.36 -0.34 -0.20 -0.19 -0.15 -0.08 -0.01 -0.01 1.09 1.25 1.58 1.59 2.87 3.50 4.45 4.92
0.5 of the way from Y to Γ: -0.37 -0.32 -0.23 -0.19 -0.17 -0.11 -0.03 0.00 1.12 1.25 1.61 1.67 3.20 3.96 4.33 4.79
0.5 of the way from Γ to Z: -0.37 -0.32 -0.23 -0.19 -0.17 -0.11 -0.03 0.00 1.12 1.25 1.60 1.67 3.20 3.96 4.33 4.79
0.5 of the way from R_2 to Γ: -0.39 -0.35 -0.27 -0.23 -0.17 -0.13 -0.07 -0.03 1.10 1.27 1.67 1.69 3.56 4.02 4.53 4.74
0.5 of the way from Γ to T_2: -0.39 -0.33 -0.27 -0.22 -0.17 -0.13 -0.07 -0.03 1.06 1.31 1.66 1.70 3.48 4.19 4.42 4.76
0.5 of the way from U_2 to Γ: -0.40 -0.34 -0.23 -0.19 -0.17 -0.10 -0.04 0.00 1.14 1.24 1.61 1.68 3.27 3.81 4.42 4.80
0.5 of the way from Γ to V_2: -0.40 -0.34 -0.23 -0.19 -0.17 -0.10 -0.04 0.00 1.14 1.24 1.61 1.68 3.27 3.81 4.42 4.80
The density of states per eV and atom, smeared by 0.1 eV, against the energy in eV from the valence top. An orbital's share counts only what lies in the atoms' spheres. Energies with no states are left out. Columns: total, Cl p, Cu s, Cu d, Te p.
-6.6: 0.14 0.04 0.01 0.00 0.01
-6.4: 0.42 0.11 0.02 0.01 0.04
-6.2: 0.48 0.12 0.02 0.01 0.05
-6.0: 0.48 0.12 0.02 0.01 0.04
-5.8: 0.62 0.16 0.05 0.02 0.03
-5.6: 0.73 0.20 0.06 0.03 0.02
-5.4: 0.63 0.18 0.04 0.03 0.01
-5.2: 0.66 0.20 0.03 0.03 0.01
-5.0: 0.91 0.29 0.01 0.07 0.01
-4.8: 1.13 0.36 0.01 0.09 0.01
-4.6: 1.37 0.45 0.01 0.14 0.01
-4.4: 1.53 0.51 0.01 0.18 0.01
-4.2: 1.23 0.41 0.00 0.15 0.01
-4.0: 1.16 0.40 0.00 0.12 0.01
-3.8: 1.31 0.46 0.00 0.13 0.01
-3.6: 1.19 0.43 0.00 0.11 0.01
-3.4: 0.95 0.35 0.00 0.08 0.01
-3.2: 0.79 0.29 0.00 0.07 0.01
-3.0: 0.27 0.10 0.00 0.03 0.01
-2.8: 0.17 0.02 0.00 0.05 0.03
-2.6: 0.47 0.06 0.01 0.15 0.07
-2.4: 0.03 0.01 0.00 0.01 0.01
-1.8: 0.31 0.01 0.00 0.27 0.00
-1.6: 1.15 0.03 0.00 0.99 0.01
-1.4: 1.11 0.03 0.00 0.95 0.01
-1.2: 1.47 0.03 0.00 1.26 0.01
-1.0: 1.96 0.06 0.00 1.65 0.02
-0.8: 2.30 0.09 0.01 1.89 0.03
-0.6: 1.76 0.10 0.01 1.39 0.03
-0.4: 1.29 0.09 0.01 0.99 0.02
-0.2: 1.25 0.10 0.00 0.95 0.01
0.0: 0.70 0.06 0.00 0.53 0.00
0.2: 0.04 0.00 0.00 0.03 0.00
1.0: 0.17 0.02 0.00 0.02 0.05
1.2: 0.34 0.05 0.00 0.04 0.11
1.4: 0.16 0.03 0.00 0.02 0.05
1.6: 0.33 0.05 0.00 0.03 0.10
1.8: 0.30 0.05 0.00 0.02 0.10
2.0: 0.02 0.00 0.00 0.00 0.01
2.8: 0.01 0.00 0.00 0.00 0.00
3.0: 0.01 0.00 0.00 0.00 0.00
3.2: 0.05 0.00 0.01 0.00 0.00
3.4: 0.06 0.00 0.01 0.00 0.00
3.6: 0.08 0.01 0.01 0.00 0.00
3.8: 0.11 0.01 0.02 0.00 0.00
4.0: 0.13 0.01 0.02 0.00 0.00
4.2: 0.17 0.02 0.03 0.00 0.00
4.4: 0.25 0.02 0.05 0.01 0.00
4.6: 0.28 0.02 0.06 0.01 0.00
4.8: 0.33 0.02 0.06 0.01 0.00
5.0: 0.43 0.03 0.07 0.01 0.00
5.2: 0.54 0.03 0.07 0.01 0.00
5.4: 0.62 0.03 0.06 0.02 0.01
5.6: 0.59 0.04 0.05 0.02 0.01
5.8: 0.58 0.04 0.06 0.02 0.01
6.0: 0.60 0.04 0.05 0.02 0.01
6.2: 0.54 0.04 0.03 0.02 0.00
6.4: 0.62 0.04 0.03 0.02 0.00
6.6: 0.67 0.04 0.02 0.02 0.00
6.8: 0.65 0.04 0.03 0.02 0.00
7.0: 0.63 0.05 0.03 0.02 0.00
7.2: 0.60 0.04 0.02 0.02 0.00
7.4: 0.57 0.04 0.02 0.02 0.00
7.6: 0.55 0.04 0.01 0.02 0.00
7.8: 0.58 0.03 0.01 0.02 0.00
8.0: 0.72 0.04 0.02 0.02 0.00
8.2: 0.74 0.04 0.01 0.02 0.00
8.4: 0.63 0.04 0.01 0.02 0.00

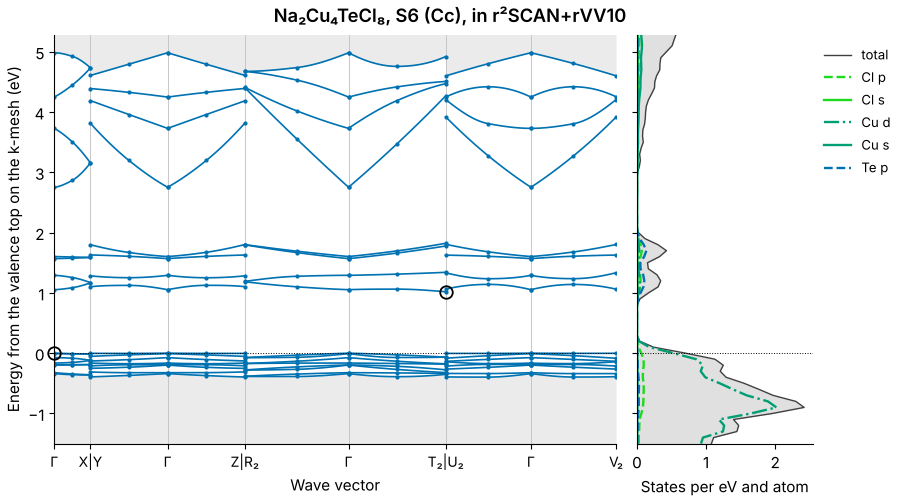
Bands and density of states of S6, in its cell of 30 atoms. The gap is 1.02 eV and indirect. The valence top lies at Γ with most weight on Cu d, and the conduction bottom at T₂ with most on Te p. Dots are calculated levels and lines join them in order of energy; only 16 bands round the valence top were kept, and any others lie in the grey areas. Rings mark the band edges.

S75, an ordered state, has 30 atoms in the cell that was calculated.
Relaxed:
P1; a 6.693, b 7.315, c 13.689, α 88.1, β 89.1, γ 88.1
Na 0.824 0.574 0.022
Na 0.175 0.043 0.516
Na 0.408 0.007 0.996
Na 0.626 0.562 0.497
Cu 0.627 0.156 0.651
Cu 0.775 0.059 0.198
Cu 0.300 0.795 0.217
Cu 0.243 0.553 0.701
Cu 0.329 0.303 0.175
Cu 0.818 0.326 0.778
Cu 0.029 0.618 0.316
Cu 0.702 0.817 0.702
Te 0.691 0.101 0.369
Te 0.316 0.522 0.875
Cl 0.410 0.790 0.621
Cl 0.615 0.803 0.138
Cl 0.378 0.319 0.591
Cl 0.619 0.275 0.090
Cl 0.108 0.800 0.924
Cl 0.395 0.872 0.367
Cl 0.972 0.333 0.407
Cl 0.526 0.209 0.833
Cl 0.927 0.038 0.677
Cl 0.116 0.559 0.165
Cl 0.904 0.541 0.665
Cl 0.119 0.062 0.157
Cl 0.466 0.378 0.330
Cl 0.016 0.308 0.912
Cl 0.624 0.740 0.863
Cl 0.918 0.794 0.433
Na has 6 or 7 Cl at 2.68–3.21 Å; Cu has 3 or 4 Te/Cl at 2.17–2.63 Å; Te–Cl contacts of 2.53–2.72 Å.
By those neighbours, the Na polyhedra share corners and edges with one another and form sheets; the Cu polyhedra share corners and edges with one another and form sheets. All the bonds between cations and anions together form a three-dimensional network.
Volume 22.31 Å³/atom. Energy +40.7 meV/atom above DFT's lowest, where the learned potential had +5.4 above its own lowest of these.
On the final k-mesh, 4×3×2, the largest force is 0.024 eV/Å.
The gap is 0.81 eV, and the smallest direct one 0.82 eV.
The valence top lies at Y, and is, by the weights at the k-mesh's own edge, 85% Cu d and 13% Cl p. Its inverse masses along x, y and z are -0.02, 0.51 and 0.02 per electron mass.
The conduction bottom lies at X, and is, by the weights at the k-mesh's own edge, 47% Te p, 23% Cu d, 20% Cl p and 6% Cl s. Its inverse masses along x, y and z are 0.70, 1.95 and 0.10 per electron mass.
The relaxation and the bands in r²SCAN+rVV10 took 58.33 CPU core-hours.
In our DFT code, on that code's own k-mesh, r²SCAN without rVV10 gives a gap of 0.88 eV and the hybrid with 24.1% exact exchange 2.73 eV. That share is 1/ε∞, with ε∞ = 4.15 from r²SCAN's linear response for S1, since this one's own ε∞ wasn't calculated. Adding the shift gives 2.66 eV.

S777, an ordered state, has 15 atoms in the cell that was calculated.
Its relaxation, from the learned potential's structure, with the volume in Å³/atom, the pressure in GPa, the largest force in eV/Å and the energy in meV/atom above the last step's:
21.871 -0.21 0.388 +4.28
21.436 +0.32 0.385 +4.41
21.714 +0.09 0.247 +1.18
21.575 +0.16 0.082 +0.28
21.647 +0.07 0.036 +0.05
21.673 +0.05 0.023 0.00
21.669 +0.05 0.005 0.00
Relaxed:
P1; a 3.731, b 8.953, c 9.929, α 93.5, β 100.7, γ 91.8
Na 0.899 0.085 0.829
Na 0.040 0.849 0.129
Cu 0.404 0.542 0.811
Cu 0.783 0.767 0.529
Cu 0.233 0.221 0.516
Cu 0.609 0.465 0.259
Te 0.030 0.342 0.121
Cl 0.465 0.959 0.973
Cl 0.368 0.292 0.751
Cl 0.974 0.580 0.951
Cl 0.842 0.027 0.555
Cl 0.679 0.395 0.480
Cl 0.337 0.710 0.648
Cl 0.116 0.130 0.280
Cl 0.625 0.722 0.295
Na has 6 Te/Cl at 2.62–3.54 Å; Cu has 4 or 5 Te/Cl at 2.25–2.62 Å; Te–Cl contacts of 2.53–2.79 Å.
By those neighbours, the Na polyhedra share corners and edges with one another and form chains; the Cu polyhedra share corners with one another and form sheets. All the bonds between cations and anions together form a three-dimensional network.

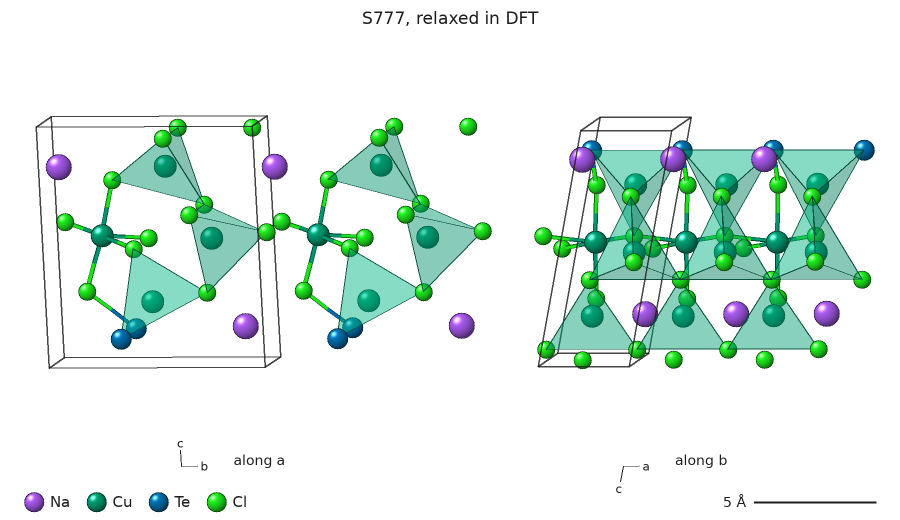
S777, relaxed in DFT, seen along a (left) and along b (right), with its conventional cell outlined. Polyhedra are drawn round Cu where four to nine neighbours enclose it, and the bonds of Na are left out.

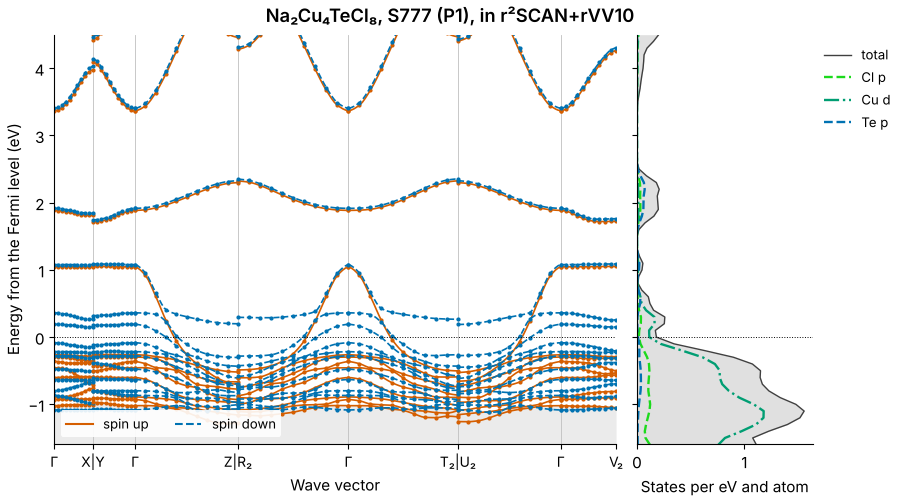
Bands and density of states of S777, in its cell of 15 atoms. It is a metal. Dots are calculated levels and lines join them in order of energy; only 16 bands round the Fermi level were kept for each spin, and any others lie in the grey areas.

S954, an ordered state, has 15 atoms in the cell that was calculated.
Relaxed:
P1; a 6.702, b 7.042, c 7.388, α 108.0, β 92.4, γ 90.7
Na 0.209 0.702 0.528
Na 0.724 0.289 0.464
Cu 0.732 0.927 0.778
Cu 0.780 0.661 0.029
Cu 0.218 0.129 0.201
Cu 0.944 0.274 0.988
Te 0.415 0.644 0.018
Cl 0.896 0.625 0.730
Cl 0.416 0.944 0.357
Cl 0.953 0.110 0.687
Cl 0.908 0.010 0.168
Cl 0.421 0.385 0.225
Cl 0.390 0.393 0.694
Cl 0.419 0.930 0.852
Cl 0.926 0.529 0.246
Na has 6 or 7 Cl at 2.74–3.05 Å; Cu has 2 to 4 Te/Cl at 2.17–2.48 Å; Te–Cl contacts of 2.49–2.74 Å.
By those neighbours, the Na polyhedra share corners and edges with one another and form sheets; the Cu polyhedra share corners with one another and form chains. All the bonds between cations and anions together form a three-dimensional network.
Volume 22.09 Å³/atom. Energy +50.3 meV/atom above DFT's lowest, where the learned potential had +14.8 above its own lowest of these.
On the final k-mesh, 4×4×4, the largest force is 0.018 eV/Å.
The gap is 1.16 eV, and the smallest direct one 1.17 eV.
The valence top lies at Γ, and is, by the weights at the k-mesh's own edge, 84% Cu d and 13% Cl p. Its inverse masses along x, y and z are 0.04, 0.57 and 0.09 per electron mass.
The conduction bottom lies at Y, and is, by the weights at the k-mesh's own edge, 53% Te p, 23% Cl p, 17% Cu d and 4% Cl s. Its inverse masses along x, y and z are 0.04, 0.40 and 0.91 per electron mass.
The relaxation and the bands in r²SCAN+rVV10 took 27.68 CPU core-hours.
In our DFT code, on that code's own k-mesh, r²SCAN without rVV10 gives a gap of 1.16 eV and the hybrid with 24.1% exact exchange 2.99 eV. That share is 1/ε∞, with ε∞ = 4.15 from r²SCAN's linear response for S1, since this one's own ε∞ wasn't calculated. Adding the shift gives 2.98 eV.
